# The electronic structure of La2Cr5O18, state by state

The nominal charges in La2Cr5O18 are La +3, Cr +6 and O -2. A search with a learned interatomic potential found its low states, of which a few were chosen to stand for the rest. The states were relaxed in DFT (VASP 6.6.1, r²SCAN+rVV10, PAW, a cutoff of 600 eV, no spin-orbit coupling and no U), keeping their symmetry. They were picked by the potential's energies, as the lowest states of the close polymorphs and of some unlike ones, so some low states are left out. The relaxations used a coarser k-mesh than the final energies and bands. A structure is given by its space group, its conventional cell in Å and degrees, and one atom of each site, with its Wyckoff position and fractional coordinates. Wave vectors and meshes refer to the primitive cell that was calculated, which isn't always the one printed. An atom's neighbours are those within 1.2 times the distance of its nearest, with each distance scaled by the two atoms' covalent radii, and any within the sum of those radii.

S1, an ordered state of polymorph S2, has 50 atoms in the cell that was calculated.
Its relaxation, from the learned potential's structure, with the volume in Å³/atom, the pressure in GPa, the largest force in eV/Å and the energy in meV/atom above the last step's:
15.332 -2.08 0.576 +2.39
15.069 -1.75 0.579 +2.39
15.115 +0.25 0.059 +0.07
15.140 -0.08 0.034 0.00
Relaxed:
Cc; a 12.999, b 12.454, c 10.271, α 90.0, β 114.4, γ 90.0
La 4a 0.118 0.303 0.699
La 4a 0.117 0.693 0.710
Cr 4a 0.788 0.369 0.552
Cr 4a 0.948 0.131 0.866
Cr 4a 0.789 0.623 0.553
Cr 4a 0.948 0.872 0.862
Cr 4a 0.172 0.499 0.951
O 4a 0.921 0.626 0.660
O 4a 0.316 0.360 0.263
O 4a 0.114 0.393 0.990
O 4a 0.713 0.648 0.641
O 4a 0.714 0.345 0.642
O 4a 0.317 0.638 0.255
O 4a 0.026 0.844 0.780
O 4a 0.304 0.495 0.037
O 4a 0.761 0.710 0.428
O 4a 0.976 0.210 0.493
O 4a 0.758 0.281 0.427
O 4a 0.977 0.788 0.499
O 4a 0.123 0.617 0.977
O 4a 0.755 0.496 0.474
O 4a 0.921 0.367 0.656
O 4a 0.024 0.161 0.781
O 4a 0.482 0.499 0.433
O 4a 0.142 0.495 0.775
La has 8 or 9 O at 2.45–2.87 Å; Cr has 4 O at 1.58–1.75 Å.
By those neighbours, the La polyhedra share corners with one another and form chains; the Cr polyhedra share corners with one another and form isolated groups. All the bonds between cations and anions together form a three-dimensional network.

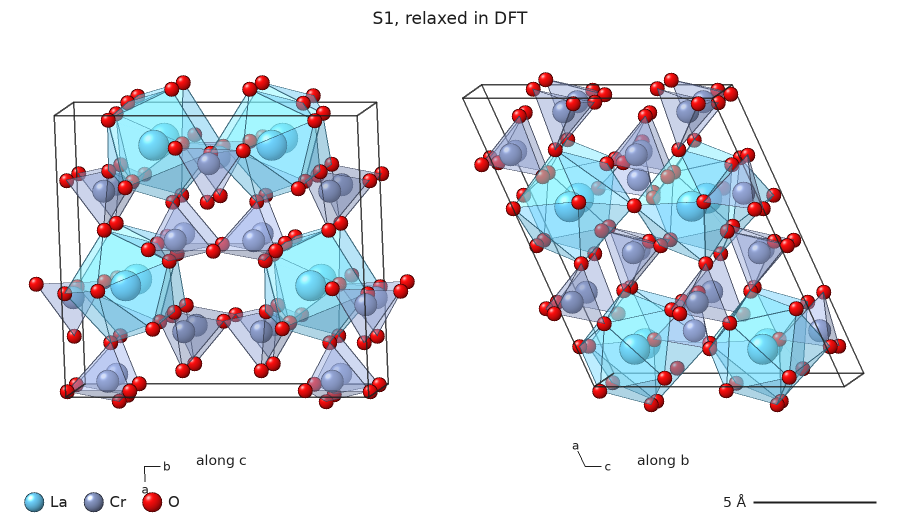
S1, relaxed in DFT, seen along c (left) and along b (right), with its conventional cell outlined. Polyhedra are drawn round La and Cr.

Volume 15.14 Å³/atom. Energy 0.0 meV/atom above DFT's lowest, where the learned potential had 0.0 above its own lowest of these.
On the final k-mesh, 3×3×3, the largest force is 0.033 eV/Å.
The gap is 2.51 eV, and direct to within 0.005 eV.
The valence top lies at k = (-0.333, 0.333, 0.000) in the calculated cell's axes, and is 96% O p. Its inverse masses along x, y and z are 0.07, 0.01 and 0.17 per electron mass.
The conduction bottom lies at k = (0.000, 0.000, 0.000) in the calculated cell's axes, and is 72% Cr d and 23% O p. Its inverse masses along x, y and z are 0.33, 0.44 and 0.21 per electron mass.
The relaxation and the bands in r²SCAN+rVV10 took 24422 s on 16 CPU cores (Intel(R) Xeon(R) Processor @ 2.80GHz).
In our DFT code, on that code's own k-mesh, r²SCAN without rVV10 gives a gap of 2.51 eV and the hybrid with 26.4% exact exchange 4.70 eV. That share is 1/ε∞, with ε∞ = 3.78 from r²SCAN's linear response for S2, since this one's own ε∞ wasn't calculated. Adding the shift gives 4.70 eV.
The density of states per eV and atom, smeared by 0.1 eV, against the energy in eV from the valence top. An orbital's share counts only what lies in the atoms' spheres. Energies with no states are left out. Columns: total, O p, Cr d, La f.
-5.0: 0.16 0.08 0.05 0.00
-4.8: 0.58 0.30 0.19 0.00
-4.6: 0.12 0.06 0.04 0.00
-4.4: 0.66 0.32 0.20 0.00
-4.2: 1.14 0.55 0.34 0.00
-4.0: 1.25 0.60 0.37 0.00
-3.8: 1.23 0.59 0.36 0.00
-3.6: 1.25 0.61 0.35 0.00
-3.4: 1.20 0.60 0.33 0.00
-3.2: 1.16 0.59 0.30 0.00
-3.0: 1.00 0.51 0.25 0.00
-2.8: 0.62 0.33 0.14 0.00
-2.6: 0.59 0.34 0.08 0.00
-2.4: 0.56 0.34 0.04 0.00
-2.2: 0.75 0.47 0.03 0.00
-2.0: 0.87 0.56 0.04 0.00
-1.8: 0.86 0.55 0.03 0.00
-1.6: 0.70 0.46 0.02 0.00
-1.4: 0.76 0.51 0.02 0.00
-1.2: 0.92 0.63 0.03 0.00
-1.0: 0.79 0.56 0.02 0.00
-0.8: 0.96 0.70 0.01 0.00
-0.6: 1.08 0.81 0.01 0.00
-0.4: 0.85 0.65 0.01 0.00
-0.2: 0.89 0.69 0.01 0.00
0.0: 0.62 0.48 0.01 0.00
0.2: 0.03 0.02 0.00 0.00
2.4: 0.02 0.01 0.01 0.00
2.6: 0.32 0.07 0.19 0.00
2.8: 0.83 0.20 0.50 0.01
3.0: 1.03 0.26 0.62 0.01
3.2: 0.55 0.13 0.33 0.01
3.4: 0.78 0.20 0.47 0.01
3.6: 0.43 0.12 0.26 0.00
3.8: 0.28 0.07 0.16 0.00
4.0: 0.50 0.12 0.29 0.01
4.2: 0.06 0.01 0.04 0.00
4.4: 0.06 0.01 0.03 0.00
4.6: 0.65 0.14 0.31 0.04
4.8: 1.11 0.25 0.52 0.09
5.0: 1.19 0.27 0.55 0.13
5.2: 1.05 0.24 0.46 0.15
5.4: 0.73 0.17 0.30 0.13

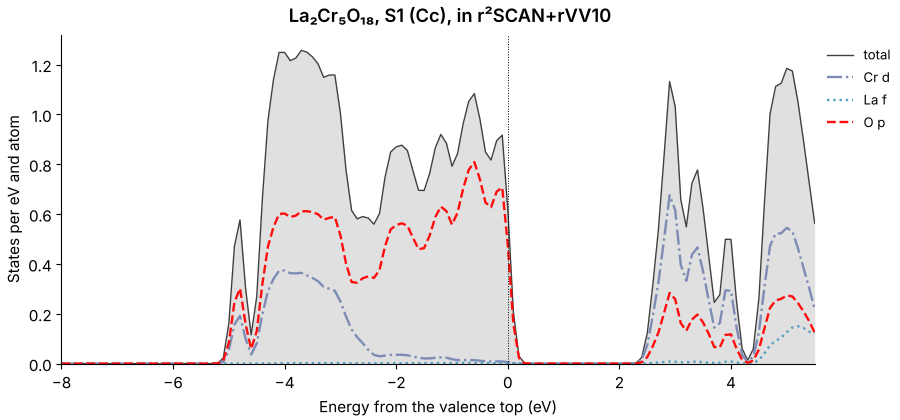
Density of states of S1, smeared by 0.1 eV. The gap on the k-mesh is 2.51 eV. The valence top has most weight on O p, and the conduction bottom on Cr d. No bands along a path were calculated for this cell of 50 atoms.

S10, an ordered state, has 50 atoms in the cell that was calculated.
Its relaxation, from the learned potential's structure, with the volume in Å³/atom, the pressure in GPa, the largest force in eV/Å and the energy in meV/atom above the last step's:
15.175 -2.18 0.618 +2.40
14.874 -1.49 0.630 +2.67
15.011 +0.28 0.044 +0.06
15.075 -0.14 0.074 +0.09
15.064 -0.09 0.040 0.00
15.054 -0.15 0.031 -0.01
15.026 +0.18 0.092 +0.09
15.049 0.00 0.032 0.00
Relaxed:
P1; a 8.854, b 9.074, c 10.369, α 73.0, β 71.1, γ 87.6
La 0.215 0.557 0.595
La 0.551 0.218 0.700
La 0.141 0.613 0.182
La 0.610 0.144 0.119
Cr 0.571 0.799 0.940
Cr 0.160 0.934 0.272
Cr 0.800 0.618 0.530
Cr 0.958 0.154 0.784
Cr 0.314 0.356 0.943
Cr 0.597 0.834 0.379
Cr 0.210 0.894 0.765
Cr 0.860 0.557 0.970
Cr 0.896 0.180 0.343
Cr 0.339 0.312 0.406
O 0.661 0.486 0.630
O 0.014 0.329 0.295
O 0.302 0.489 0.021
O 0.929 0.623 0.608
O 0.530 0.762 0.815
O 0.348 0.024 0.735
O 0.828 0.211 0.704
O 0.162 0.240 0.020
O 0.885 0.584 0.380
O 0.170 0.782 0.924
O 0.588 0.987 0.908
O 0.747 0.173 0.487
O 0.481 0.259 0.941
O 0.758 0.725 0.940
O 0.429 0.726 0.090
O 0.107 0.900 0.148
O 0.037 0.985 0.749
O 0.340 0.422 0.770
O 0.746 0.410 0.995
O 0.096 0.289 0.728
O 0.221 0.463 0.388
O 0.910 0.545 0.109
O 0.509 0.989 0.391
O 0.326 0.036 0.206
O 0.825 0.179 0.219
O 0.233 0.156 0.470
O 0.020 0.566 0.837
O 0.183 0.764 0.370
O 0.697 0.869 0.211
O 0.875 0.116 0.953
O 0.420 0.338 0.523
O 0.719 0.798 0.488
O 0.475 0.684 0.431
O 0.263 0.797 0.651
O 0.006 0.016 0.375
O 0.473 0.316 0.253
La has 8 or 9 O at 2.35–2.80 Å; Cr has 4 O at 1.57–1.76 Å.
By those neighbours, the La polyhedra share corners and edges with one another and form isolated groups; the Cr polyhedra share corners with one another and form isolated groups. All the bonds between cations and anions together form a three-dimensional network.

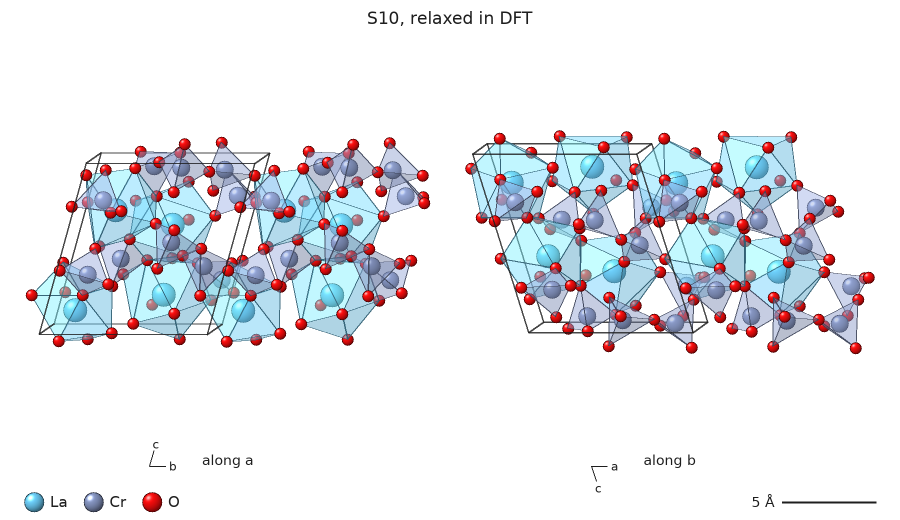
S10, relaxed in DFT, seen along a (left) and along b (right), with its conventional cell outlined. Polyhedra are drawn round La and Cr.

Volume 15.05 Å³/atom. Energy +8.1 meV/atom above DFT's lowest, where the learned potential had +6.7 above its own lowest of these.
On the final k-mesh, 3×3×3, the largest force is 0.037 eV/Å.
The gap is 2.51 eV, and direct.
The valence top lies at k = (0.333, 0.333, 0.000) in the calculated cell's axes, and is 97% O p. Its inverse masses along x, y and z are 0.07, 0.06 and 0.15 per electron mass.
The conduction bottom lies at k = (0.333, 0.333, 0.000) in the calculated cell's axes, and is 71% Cr d and 25% O p. Its inverse masses along x, y and z are 0.15, 0.04 and 0.14 per electron mass.
The relaxation and the bands in r²SCAN+rVV10 took 28771 s on 16 CPU cores (AMD EPYC).
In our DFT code, on that code's own k-mesh, r²SCAN without rVV10 gives a gap of 2.51 eV and the hybrid with 26.4% exact exchange 4.73 eV. That share is 1/ε∞, with ε∞ = 3.78 from r²SCAN's linear response for S2, since this one's own ε∞ wasn't calculated. Adding the shift gives 4.72 eV.
The density of states per eV and atom, smeared by 0.1 eV, against the energy in eV from the valence top. An orbital's share counts only what lies in the atoms' spheres. Energies with no states are left out. Columns: total, O p, Cr d, La f.
-5.2: 0.02 0.01 0.01 0.00
-5.0: 0.34 0.18 0.11 0.00
-4.8: 0.39 0.20 0.13 0.00
-4.6: 0.39 0.19 0.12 0.00
-4.4: 0.86 0.41 0.26 0.00
-4.2: 1.14 0.55 0.34 0.00
-4.0: 1.17 0.56 0.34 0.00
-3.8: 1.20 0.59 0.35 0.00
-3.6: 1.16 0.57 0.32 0.00
-3.4: 1.18 0.59 0.32 0.00
-3.2: 1.07 0.54 0.28 0.00
-3.0: 0.93 0.48 0.23 0.00
-2.8: 0.73 0.40 0.14 0.00
-2.6: 0.52 0.31 0.06 0.00
-2.4: 0.65 0.41 0.04 0.00
-2.2: 0.77 0.49 0.04 0.00
-2.0: 0.76 0.49 0.03 0.00
-1.8: 0.82 0.53 0.03 0.00
-1.6: 0.82 0.54 0.03 0.00
-1.4: 0.89 0.60 0.03 0.00
-1.2: 0.87 0.61 0.02 0.00
-1.0: 0.90 0.64 0.02 0.00
-0.8: 0.80 0.58 0.01 0.00
-0.6: 0.95 0.71 0.01 0.00
-0.4: 0.88 0.67 0.01 0.00
-0.2: 0.95 0.73 0.01 0.00
0.0: 0.42 0.32 0.00 0.00
0.2: 0.02 0.01 0.00 0.00
2.4: 0.10 0.02 0.06 0.00
2.6: 0.69 0.16 0.41 0.00
2.8: 0.88 0.22 0.53 0.01
3.0: 0.58 0.15 0.35 0.00
3.2: 0.64 0.16 0.38 0.01
3.4: 0.69 0.18 0.41 0.01
3.6: 0.48 0.12 0.28 0.01
3.8: 0.48 0.11 0.28 0.01
4.0: 0.27 0.07 0.16 0.00
4.2: 0.02 0.01 0.01 0.00
4.4: 0.27 0.06 0.14 0.01
4.6: 0.73 0.17 0.36 0.04
4.8: 1.06 0.24 0.50 0.09
5.0: 1.13 0.27 0.52 0.12
5.2: 0.93 0.22 0.41 0.13
5.4: 0.68 0.15 0.27 0.13

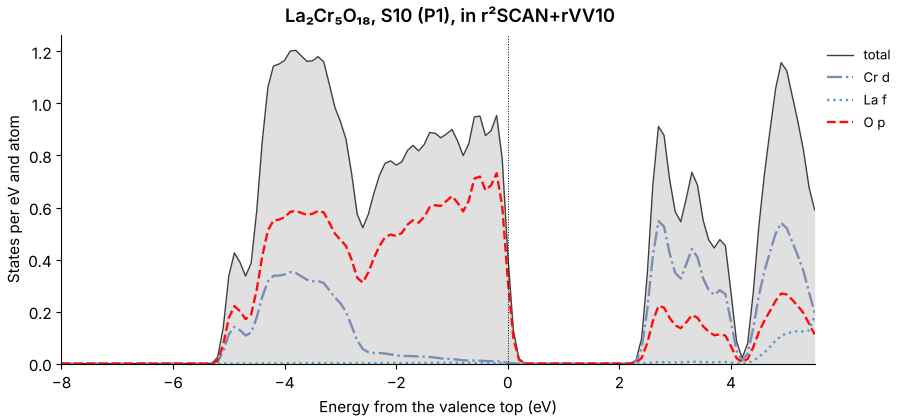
Density of states of S10, smeared by 0.1 eV. The gap on the k-mesh is 2.51 eV. The valence top has most weight on O p, and the conduction bottom on Cr d. No bands along a path were calculated for this cell of 50 atoms.

S17, an ordered state, has 50 atoms in the cell that was calculated.
Its relaxation, from the learned potential's structure, with the volume in Å³/atom, the pressure in GPa, the largest force in eV/Å and the energy in meV/atom above the last step's:
15.284 -2.15 0.608 +2.34
14.981 -1.60 0.631 +2.35
15.058 +0.39 0.062 +0.10
15.124 +0.02 0.067 +0.07
15.111 -0.54 0.075 -0.02
14.918 -0.44 0.424 +1.65
15.061 -0.01 0.053 +0.02
15.048 +0.19 0.055 +0.01
15.073 -0.10 0.046 0.00
15.066 -0.22 0.017 -0.01
15.111 -0.13 0.025 +0.01
14.811 +0.34 0.138 +0.68
15.049 +0.01 0.021 +0.01
14.987 +0.28 0.026 +0.04
15.038 +0.04 0.023 0.00
Relaxed:
P1; a 8.808, b 9.022, c 10.697, α 72.1, β 68.6, γ 86.4
La 0.760 0.072 0.094
La 0.207 0.706 0.597
La 0.717 0.147 0.659
La 0.090 0.740 0.183
Cr 0.544 0.739 0.192
Cr 0.365 0.158 0.019
Cr 0.663 0.525 0.400
Cr 0.153 0.363 0.457
Cr 0.024 0.986 0.831
Cr 0.463 0.745 0.818
Cr 0.448 0.125 0.441
Cr 0.750 0.485 0.796
Cr 0.101 0.412 0.999
Cr 0.979 0.973 0.376
O 0.811 0.642 0.373
O 0.017 0.526 0.093
O 0.857 0.088 0.834
O 0.634 0.561 0.239
O 0.353 0.707 0.222
O 0.336 0.978 0.463
O 0.155 0.471 0.552
O 0.094 0.126 0.316
O 0.495 0.551 0.517
O 0.619 0.143 0.310
O 0.643 0.837 0.032
O 0.977 0.268 0.036
O 0.087 0.815 0.407
O 0.717 0.348 0.443
O 0.565 0.841 0.285
O 0.473 0.115 0.117
O 0.268 0.330 0.040
O 0.980 0.893 0.003
O 0.903 0.607 0.742
O 0.018 0.222 0.549
O 0.914 0.955 0.252
O 0.565 0.575 0.844
O 0.415 0.770 0.681
O 0.241 0.013 0.060
O 0.166 0.507 0.832
O 0.177 0.102 0.775
O 0.763 0.413 0.672
O 0.483 0.195 0.855
O 0.300 0.726 0.957
O 0.111 0.467 0.323
O 0.055 0.868 0.735
O 0.743 0.347 0.936
O 0.578 0.889 0.795
O 0.485 0.105 0.581
O 0.347 0.296 0.399
O 0.828 0.976 0.520
La has 8 or 9 O at 2.39–2.80 Å; Cr has 4 O at 1.57–1.76 Å.
By those neighbours, the La polyhedra share corners and edges with one another and form isolated groups; the Cr polyhedra share corners with one another and form isolated groups. All the bonds between cations and anions together form a three-dimensional network.

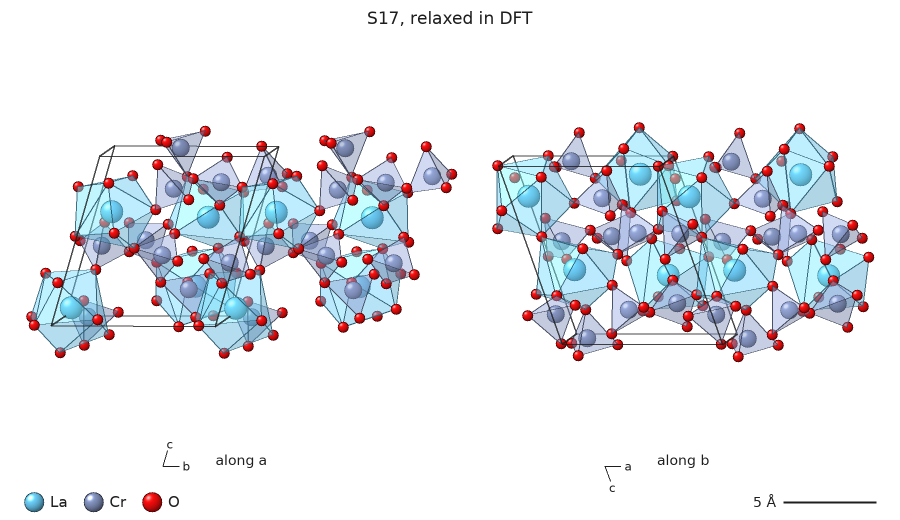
S17, relaxed in DFT, seen along a (left) and along b (right), with its conventional cell outlined. Polyhedra are drawn round La and Cr.

Volume 15.04 Å³/atom. Energy +8.8 meV/atom above DFT's lowest, where the learned potential had +8.5 above its own lowest of these.
On the final k-mesh, 3×3×3, the largest force is 0.023 eV/Å.
The gap is 2.44 eV, and the smallest direct one 2.46 eV.
The valence top lies at k = (0.333, 0.333, 0.333) in the calculated cell's axes, and is 96% O p. Its inverse masses along x, y and z are 0.05, 0.17 and 0.05 per electron mass.
The conduction bottom lies at k = (0.000, 0.000, 0.333) in the calculated cell's axes, and is 71% Cr d and 24% O p. Its inverse masses along x, y and z are 0.24, 0.20 and 0.18 per electron mass.
The relaxation and the bands in r²SCAN+rVV10 took 19414 s on 16 CPU cores (AMD EPYC), not counting earlier runs of it.
In our DFT code, on that code's own k-mesh, r²SCAN without rVV10 gives a gap of 2.45 eV and the hybrid with 26.4% exact exchange 4.64 eV. That share is 1/ε∞, with ε∞ = 3.78 from r²SCAN's linear response for S2, since this one's own ε∞ wasn't calculated. Adding the shift gives 4.64 eV.
The density of states per eV and atom, smeared by 0.1 eV, against the energy in eV from the valence top. An orbital's share counts only what lies in the atoms' spheres. Energies with no states are left out. Columns: total, O p, Cr d, La f.
-5.4: 0.01 0.00 0.00 0.00
-5.2: 0.17 0.09 0.06 0.00
-5.0: 0.33 0.17 0.11 0.00
-4.8: 0.23 0.12 0.08 0.00
-4.6: 0.54 0.26 0.16 0.00
-4.4: 0.97 0.47 0.29 0.00
-4.2: 1.25 0.60 0.37 0.00
-4.0: 1.35 0.65 0.40 0.00
-3.8: 1.15 0.56 0.33 0.00
-3.6: 1.08 0.54 0.29 0.00
-3.4: 1.16 0.58 0.30 0.00
-3.2: 1.08 0.55 0.28 0.00
-3.0: 0.85 0.44 0.21 0.00
-2.8: 0.54 0.31 0.09 0.00
-2.6: 0.52 0.31 0.04 0.00
-2.4: 0.71 0.44 0.04 0.00
-2.2: 0.89 0.56 0.04 0.00
-2.0: 0.82 0.53 0.03 0.00
-1.8: 0.80 0.52 0.03 0.00
-1.6: 0.77 0.51 0.02 0.00
-1.4: 0.80 0.54 0.02 0.00
-1.2: 0.88 0.62 0.02 0.00
-1.0: 0.86 0.62 0.02 0.00
-0.8: 0.90 0.67 0.01 0.00
-0.6: 1.02 0.77 0.01 0.00
-0.4: 0.90 0.69 0.01 0.00
-0.2: 0.64 0.49 0.01 0.00
0.0: 0.36 0.28 0.00 0.00
0.2: 0.02 0.02 0.00 0.00
2.4: 0.19 0.04 0.11 0.00
2.6: 0.86 0.20 0.52 0.01
2.8: 0.92 0.23 0.55 0.01
3.0: 0.48 0.12 0.29 0.00
3.2: 0.68 0.17 0.41 0.01
3.4: 0.70 0.18 0.42 0.01
3.6: 0.40 0.10 0.24 0.01
3.8: 0.34 0.08 0.20 0.01
4.0: 0.18 0.04 0.10 0.00
4.2: 0.07 0.02 0.04 0.00
4.4: 0.44 0.10 0.22 0.02
4.6: 0.97 0.22 0.47 0.06
4.8: 1.11 0.25 0.51 0.11
5.0: 1.17 0.27 0.52 0.15
5.2: 0.92 0.22 0.40 0.14
5.4: 0.58 0.10 0.17 0.21

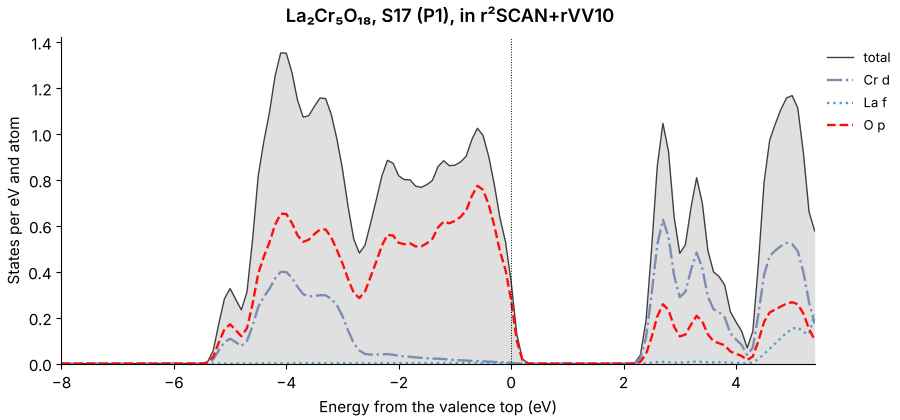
Density of states of S17, smeared by 0.1 eV. The gap on the k-mesh is 2.44 eV. The valence top has most weight on O p, and the conduction bottom on Cr d. No bands along a path were calculated for this cell of 50 atoms.

S2, an ordered state, has 25 atoms in the cell that was calculated.
Its relaxation, from the learned potential's structure, with the volume in Å³/atom, the pressure in GPa, the largest force in eV/Å and the energy in meV/atom above the last step's:
15.272 -2.09 0.576 +2.15
14.968 -1.68 0.586 +2.27
15.098 +0.14 0.036 0.00
Relaxed:
Cm; a 12.793, b 12.456, c 5.123, α 90.0, β 112.4, γ 90.0
La 4b 0.883 0.695 0.175
Cr 4b 0.212 0.627 0.529
Cr 4b 0.052 0.871 0.832
Cr 2a 0.827 0.500 0.556
O 4b 0.078 0.371 0.474
O 4b 0.683 0.638 0.886
O 4b 0.880 0.613 0.727
O 4b 0.286 0.349 0.857
O 4b 0.975 0.159 0.510
O 2a 0.694 0.500 0.460
O 4b 0.240 0.286 0.336
O 4b 0.023 0.790 0.039
O 2a 0.246 0.500 0.440
O 2a 0.516 0.500 0.897
O 2a 0.858 0.500 0.265
La has 8 O at 2.46–2.53 Å; Cr has 4 O at 1.58–1.75 Å.
By those neighbours, the La polyhedra share corners with one another and form isolated groups; the Cr polyhedra share corners with one another and form isolated groups. All the bonds between cations and anions together form a three-dimensional network.

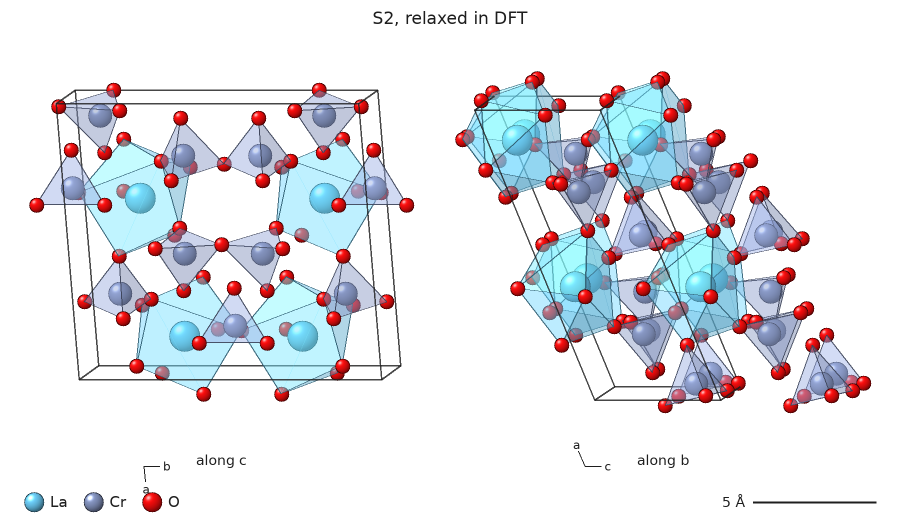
S2, relaxed in DFT, seen along c (left) and along b (right), with its conventional cell outlined. Polyhedra are drawn round La and Cr.

Volume 15.10 Å³/atom. Energy 0.0 meV/atom above DFT's lowest, where the learned potential had +0.1 above its own lowest of these.
On the final k-mesh, 5×3×3, the largest force is 0.033 eV/Å.
The gap is 2.52 eV, and the smallest direct one 2.57 eV.
The valence top lies at Γ, and is 96% O p. Its inverse masses along x, y and z are 0.18, 0.03 and 0.07 per electron mass.
The conduction bottom lies at M_2, and is 71% Cr d and 24% O p. Its inverse masses along x, y and z are 0.28, 0.43 and 0.26 per electron mass.
The relaxation and the bands in r²SCAN+rVV10 took 2355 s on 16 CPU cores (AMD EPYC).
In our DFT code, on that code's own k-mesh, r²SCAN without rVV10 gives a gap of 2.53 eV and the hybrid with 26.4% exact exchange 4.71 eV. That share is 1/ε∞, with ε∞ = 3.78 from r²SCAN's linear response for this state. Adding the shift gives 4.70 eV.
The bands nearest the valence top, in eV from it:
Γ: -0.61 -0.54 -0.34 -0.34 -0.17 -0.16 -0.09 0.00 2.62 2.77 2.87 2.94 2.96 3.02 3.31 3.38
A: -0.66 -0.47 -0.45 -0.42 -0.37 -0.19 -0.09 -0.04 2.69 2.82 2.91 2.99 3.04 3.16 3.19 3.31
I_2: -0.65 -0.53 -0.47 -0.38 -0.33 -0.23 -0.08 -0.04 2.62 2.84 2.98 3.02 3.04 3.16 3.28 3.36
I: -0.65 -0.53 -0.47 -0.38 -0.33 -0.23 -0.08 -0.04 2.62 2.84 2.98 3.02 3.04 3.16 3.28 3.36
M_2: -0.66 -0.59 -0.48 -0.34 -0.28 -0.26 -0.06 -0.05 2.52 2.98 2.99 3.00 3.13 3.14 3.23 3.41
Y: -0.58 -0.51 -0.49 -0.28 -0.20 -0.15 -0.07 0.00 2.78 2.81 2.82 2.86 2.92 2.98 3.39 3.41
L_2: -0.64 -0.60 -0.45 -0.40 -0.26 -0.25 -0.09 -0.07 2.65 2.82 2.96 3.02 3.05 3.18 3.27 3.33
V_2: -0.59 -0.53 -0.39 -0.35 -0.14 -0.11 -0.07 -0.01 2.68 2.75 2.88 2.91 2.95 3.00 3.34 3.42
0.2 of the way from Γ to A: -0.63 -0.54 -0.37 -0.36 -0.18 -0.15 -0.09 -0.01 2.63 2.77 2.89 2.91 3.00 3.03 3.30 3.38
0.4 of the way from Γ to A: -0.60 -0.53 -0.43 -0.39 -0.21 -0.15 -0.07 -0.03 2.67 2.75 2.91 2.94 3.02 3.08 3.27 3.39
0.6 of the way from Γ to A: -0.62 -0.49 -0.47 -0.42 -0.28 -0.16 -0.06 -0.04 2.69 2.76 2.94 2.99 3.00 3.13 3.22 3.35
0.8 of the way from Γ to A: -0.66 -0.47 -0.47 -0.42 -0.34 -0.17 -0.07 -0.05 2.69 2.80 2.93 2.98 3.03 3.17 3.18 3.32
0.2 of the way from A to I_2: -0.65 -0.47 -0.45 -0.42 -0.38 -0.19 -0.09 -0.04 2.70 2.80 2.91 2.99 3.04 3.17 3.19 3.31
0.4 of the way from A to I_2: -0.64 -0.47 -0.45 -0.40 -0.39 -0.19 -0.09 -0.04 2.72 2.76 2.92 3.00 3.04 3.18 3.23 3.31
0.6 of the way from A to I_2: -0.64 -0.48 -0.46 -0.39 -0.38 -0.20 -0.08 -0.04 2.71 2.75 2.93 3.01 3.04 3.17 3.27 3.32
0.8 of the way from A to I_2: -0.64 -0.50 -0.47 -0.39 -0.35 -0.21 -0.08 -0.04 2.66 2.79 2.95 3.02 3.04 3.17 3.28 3.34
0.2 of the way from I to M_2: -0.67 -0.56 -0.47 -0.37 -0.31 -0.24 -0.08 -0.04 2.58 2.88 3.00 3.01 3.04 3.15 3.29 3.36
0.4 of the way from I to M_2: -0.68 -0.58 -0.47 -0.36 -0.29 -0.25 -0.07 -0.04 2.55 2.93 3.00 3.02 3.04 3.15 3.30 3.37
0.6 of the way from I to M_2: -0.67 -0.59 -0.48 -0.35 -0.28 -0.26 -0.07 -0.05 2.54 2.97 2.99 3.01 3.07 3.14 3.28 3.38
0.8 of the way from I to M_2: -0.66 -0.59 -0.48 -0.34 -0.27 -0.27 -0.07 -0.05 2.52 2.98 2.99 3.00 3.10 3.14 3.25 3.40
0.2 of the way from M_2 to Γ: -0.71 -0.55 -0.48 -0.31 -0.30 -0.24 -0.06 -0.04 2.53 2.96 2.98 3.00 3.12 3.13 3.24 3.40
0.4 of the way from M_2 to Γ: -0.67 -0.49 -0.46 -0.36 -0.25 -0.21 -0.06 -0.03 2.57 2.90 2.96 2.96 3.09 3.10 3.27 3.37
0.6 of the way from M_2 to Γ: -0.62 -0.47 -0.41 -0.39 -0.20 -0.18 -0.07 -0.01 2.61 2.83 2.92 2.92 3.06 3.07 3.29 3.36
0.8 of the way from M_2 to Γ: -0.61 -0.52 -0.36 -0.36 -0.17 -0.16 -0.08 -0.01 2.62 2.78 2.88 2.91 3.01 3.03 3.30 3.37
0.2 of the way from Γ to Y: -0.58 -0.53 -0.37 -0.32 -0.17 -0.15 -0.08 0.00 2.63 2.77 2.87 2.93 2.95 3.01 3.31 3.40
0.4 of the way from Γ to Y: -0.55 -0.52 -0.41 -0.31 -0.18 -0.15 -0.07 0.00 2.65 2.78 2.88 2.91 2.94 3.00 3.31 3.42
0.6 of the way from Γ to Y: -0.55 -0.52 -0.46 -0.29 -0.19 -0.15 -0.06 0.00 2.70 2.79 2.88 2.89 2.93 2.98 3.33 3.43
0.8 of the way from Γ to Y: -0.58 -0.51 -0.49 -0.28 -0.20 -0.15 -0.07 0.00 2.76 2.79 2.86 2.87 2.92 2.98 3.37 3.42
0.2 of the way from L_2 to Γ: -0.61 -0.58 -0.48 -0.41 -0.26 -0.23 -0.07 -0.06 2.64 2.85 2.93 3.00 3.04 3.16 3.29 3.33
0.4 of the way from L_2 to Γ: -0.58 -0.51 -0.46 -0.43 -0.24 -0.20 -0.07 -0.03 2.64 2.85 2.92 2.96 3.01 3.12 3.30 3.34
0.6 of the way from L_2 to Γ: -0.59 -0.50 -0.44 -0.39 -0.21 -0.18 -0.07 -0.02 2.64 2.80 2.90 2.94 3.01 3.07 3.29 3.37
0.8 of the way from L_2 to Γ: -0.60 -0.53 -0.37 -0.35 -0.17 -0.16 -0.08 -0.01 2.63 2.77 2.88 2.91 3.00 3.03 3.30 3.38
0.2 of the way from Γ to V_2: -0.61 -0.53 -0.35 -0.33 -0.17 -0.15 -0.09 0.00 2.62 2.77 2.87 2.94 2.96 3.02 3.31 3.39
0.4 of the way from Γ to V_2: -0.61 -0.52 -0.37 -0.33 -0.16 -0.14 -0.08 -0.01 2.63 2.77 2.87 2.93 2.96 3.01 3.31 3.40
0.6 of the way from Γ to V_2: -0.61 -0.52 -0.38 -0.34 -0.15 -0.12 -0.07 -0.01 2.65 2.77 2.88 2.92 2.95 3.01 3.32 3.41
0.8 of the way from Γ to V_2: -0.60 -0.52 -0.39 -0.35 -0.14 -0.11 -0.07 -0.01 2.67 2.76 2.88 2.91 2.95 3.00 3.33 3.41
The density of states per eV and atom, smeared by 0.1 eV, against the energy in eV from the valence top. An orbital's share counts only what lies in the atoms' spheres. Energies with no states are left out. Columns: total, O p, Cr d, La d, La f.
-5.0: 0.16 0.08 0.05 0.00 0.00
-4.8: 0.58 0.30 0.19 0.00 0.00
-4.6: 0.12 0.06 0.04 0.00 0.00
-4.4: 0.65 0.31 0.19 0.01 0.00
-4.2: 1.14 0.55 0.34 0.01 0.00
-4.0: 1.24 0.60 0.37 0.01 0.00
-3.8: 1.23 0.60 0.36 0.01 0.00
-3.6: 1.24 0.61 0.35 0.01 0.00
-3.4: 1.20 0.60 0.33 0.01 0.00
-3.2: 1.16 0.59 0.30 0.01 0.00
-3.0: 1.01 0.51 0.25 0.00 0.00
-2.8: 0.61 0.32 0.14 0.00 0.00
-2.6: 0.60 0.35 0.08 0.00 0.00
-2.4: 0.56 0.35 0.04 0.00 0.00
-2.2: 0.73 0.46 0.03 0.00 0.00
-2.0: 0.88 0.56 0.04 0.01 0.00
-1.8: 0.85 0.55 0.03 0.00 0.00
-1.6: 0.69 0.46 0.02 0.00 0.00
-1.4: 0.75 0.51 0.02 0.00 0.00
-1.2: 0.94 0.65 0.03 0.01 0.00
-1.0: 0.80 0.56 0.02 0.01 0.00
-0.8: 0.93 0.68 0.01 0.00 0.00
-0.6: 1.08 0.80 0.01 0.00 0.00
-0.4: 0.86 0.66 0.01 0.00 0.00
-0.2: 0.89 0.69 0.01 0.00 0.00
0.0: 0.66 0.51 0.01 0.00 0.00
0.2: 0.03 0.03 0.00 0.00 0.00
2.4: 0.02 0.00 0.01 0.00 0.00
2.6: 0.29 0.06 0.17 0.00 0.00
2.8: 0.78 0.19 0.47 0.01 0.01
3.0: 1.07 0.27 0.64 0.01 0.01
3.2: 0.54 0.13 0.33 0.00 0.01
3.4: 0.80 0.20 0.48 0.01 0.01
3.6: 0.46 0.13 0.27 0.00 0.00
3.8: 0.25 0.06 0.15 0.00 0.00
4.0: 0.52 0.12 0.31 0.01 0.01
4.2: 0.08 0.02 0.04 0.00 0.00
4.4: 0.04 0.01 0.02 0.00 0.00
4.6: 0.58 0.13 0.28 0.02 0.04
4.8: 1.09 0.25 0.51 0.03 0.09
5.0: 1.18 0.27 0.54 0.02 0.12
5.2: 1.08 0.25 0.48 0.02 0.15
5.4: 0.76 0.18 0.32 0.01 0.13
5.6: 0.54 0.09 0.16 0.00 0.20
5.8: 2.04 0.08 0.09 0.01 1.75
6.0: 2.83 0.18 0.20 0.03 2.28
6.2: 0.66 0.06 0.07 0.01 0.48
6.4: 0.01 0.00 0.00 0.00 0.01
7.2: 0.01 0.00 0.00 0.00 0.00
7.4: 0.02 0.00 0.00 0.00 0.00
7.6: 0.12 0.01 0.00 0.03 0.00
7.8: 0.38 0.04 0.01 0.16 0.00
8.0: 0.41 0.05 0.01 0.18 0.00
8.2: 0.09 0.01 0.00 0.03 0.00
8.4: 0.05 0.00 0.00 0.02 0.00
8.6: 0.35 0.03 0.01 0.12 0.01
8.8: 0.42 0.05 0.01 0.17 0.01
9.0: 0.52 0.06 0.01 0.22 0.01
9.2: 0.57 0.07 0.01 0.27 0.01
9.4: 0.44 0.06 0.01 0.20 0.01
9.6: 0.45 0.06 0.01 0.21 0.01
9.8: 0.49 0.07 0.01 0.24 0.01
10.0: 0.39 0.06 0.01 0.18 0.01
10.2: 0.21 0.03 0.00 0.06 0.00
10.4: 0.21 0.03 0.00 0.03 0.00
10.6: 0.15 0.02 0.00 0.02 0.00
10.8: 0.14 0.02 0.00 0.01 0.00
11.0: 0.21 0.03 0.00 0.01 0.00
11.2: 0.14 0.02 0.00 0.01 0.00
11.4: 0.14 0.02 0.00 0.01 0.00

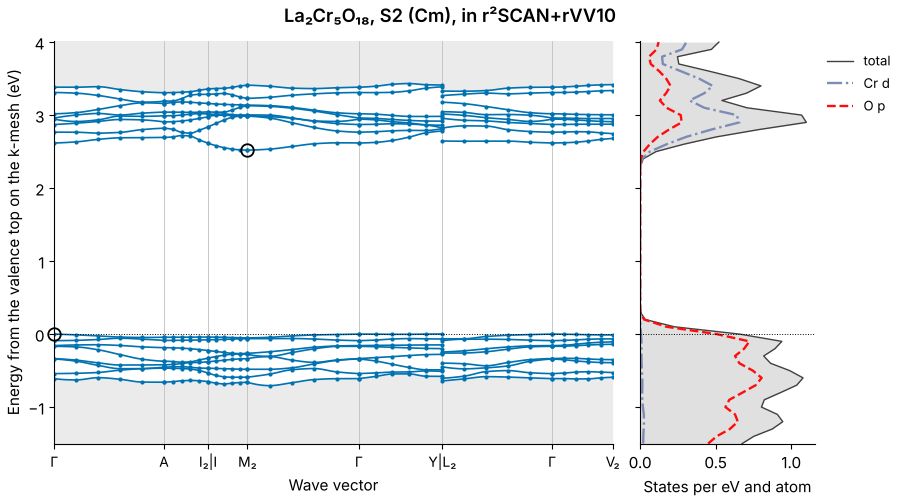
Bands and density of states of S2, in its cell of 25 atoms. The gap is 2.52 eV and indirect. The valence top lies at Γ with most weight on O p, and the conduction bottom at M₂ with most on Cr d. Dots are calculated levels and lines join them in order of energy; only 16 bands round the valence top were kept, and any others lie in the grey areas. Rings mark the band edges.

S3, an ordered state, has 50 atoms in the cell that was calculated.
Its relaxation, from the learned potential's structure, with the volume in Å³/atom, the pressure in GPa, the largest force in eV/Å and the energy in meV/atom above the last step's:
15.433 -2.08 0.577 +2.34
15.127 -1.57 0.607 +2.48
15.225 +0.25 0.080 +0.08
15.252 +0.01 0.073 +0.04
15.238 -0.06 0.023 0.00
Relaxed:
P1; a 8.941, b 9.013, c 10.763, α 68.6, β 70.8, γ 85.5
La 0.719 0.186 0.126
La 0.126 0.792 0.590
La 0.779 0.113 0.684
La 0.167 0.707 0.162
Cr 0.517 0.750 0.279
Cr 0.380 0.136 0.976
Cr 0.752 0.453 0.336
Cr 0.189 0.384 0.524
Cr 0.996 0.987 0.886
Cr 0.455 0.786 0.757
Cr 0.402 0.175 0.392
Cr 0.707 0.517 0.769
Cr 0.136 0.433 0.958
Cr 0.898 0.906 0.395
O 0.903 0.559 0.312
O 0.985 0.326 0.984
O 0.836 0.097 0.911
O 0.585 0.564 0.361
O 0.444 0.737 0.164
O 0.248 0.068 0.424
O 0.179 0.499 0.610
O 0.903 0.051 0.248
O 0.774 0.409 0.199
O 0.558 0.072 0.391
O 0.378 0.786 0.402
O 0.150 0.597 0.827
O 0.058 0.794 0.372
O 0.725 0.291 0.473
O 0.656 0.887 0.203
O 0.481 0.133 0.076
O 0.306 0.325 0.921
O 0.991 0.837 0.030
O 0.856 0.642 0.703
O 0.032 0.267 0.589
O 0.742 0.797 0.454
O 0.533 0.608 0.743
O 0.348 0.860 0.657
O 0.242 0.997 0.066
O 0.124 0.473 0.095
O 0.152 0.094 0.829
O 0.740 0.385 0.697
O 0.499 0.108 0.838
O 0.354 0.754 0.920
O 0.207 0.490 0.363
O 0.983 0.925 0.759
O 0.675 0.432 0.936
O 0.605 0.904 0.709
O 0.449 0.307 0.235
O 0.357 0.270 0.517
O 0.912 0.973 0.518
La has 8 or 9 O at 2.41–2.66 Å; Cr has 4 O at 1.58–1.77 Å.
By those neighbours, the La polyhedra share corners and edges with one another and form isolated groups; the Cr polyhedra share corners with one another and form isolated groups. All the bonds between cations and anions together form a three-dimensional network.

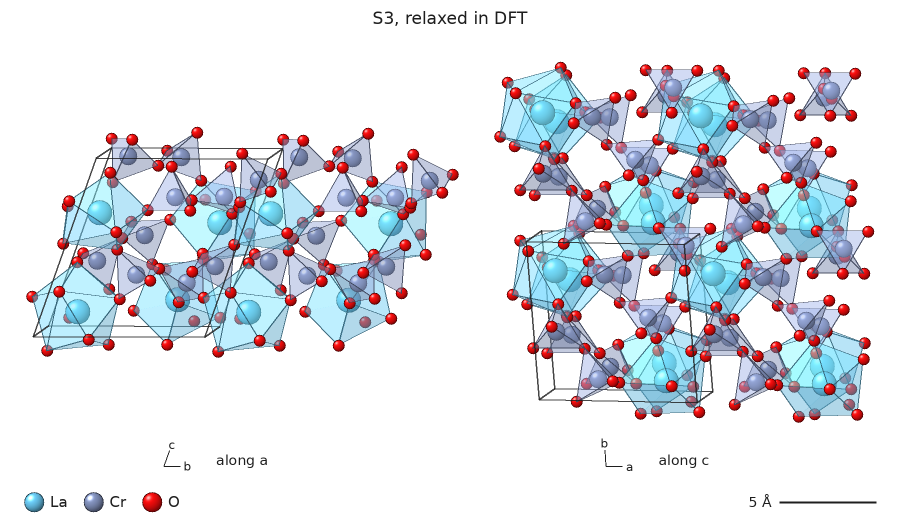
S3, relaxed in DFT, seen along a (left) and along c (right), with its conventional cell outlined. Polyhedra are drawn round La and Cr.

Volume 15.24 Å³/atom. Energy +2.6 meV/atom above DFT's lowest, where the learned potential had +1.6 above its own lowest of these.
On the final k-mesh, 3×3×3, the largest force is 0.026 eV/Å.
The gap is 2.51 eV, and direct to within 0.005 eV.
The valence top lies at k = (0.000, 0.000, 0.000) in the calculated cell's axes, and is 96% O p. Its inverse masses along x, y and z are 0.04, 0.07 and 0.02 per electron mass.
The conduction bottom lies at k = (0.000, 0.000, 0.333) in the calculated cell's axes, and is 71% Cr d and 25% O p. Its inverse masses along x, y and z are 0.15, 0.27 and 0.12 per electron mass.
The relaxation and the bands in r²SCAN+rVV10 took 18639 s on 16 CPU cores (AMD EPYC).
In our DFT code, on that code's own k-mesh, r²SCAN without rVV10 gives a gap of 2.51 eV and the hybrid with 26.4% exact exchange 4.72 eV. That share is 1/ε∞, with ε∞ = 3.78 from r²SCAN's linear response for S2, since this one's own ε∞ wasn't calculated. Adding the shift gives 4.72 eV.
The density of states per eV and atom, smeared by 0.1 eV, against the energy in eV from the valence top. An orbital's share counts only what lies in the atoms' spheres. Energies with no states are left out. Columns: total, O p, Cr d, La f.
-5.2: 0.03 0.02 0.01 0.00
-5.0: 0.40 0.21 0.13 0.00
-4.8: 0.19 0.10 0.06 0.00
-4.6: 0.39 0.19 0.12 0.00
-4.4: 0.83 0.40 0.25 0.00
-4.2: 1.23 0.59 0.37 0.00
-4.0: 1.26 0.61 0.37 0.00
-3.8: 1.18 0.57 0.34 0.00
-3.6: 1.10 0.55 0.31 0.00
-3.4: 1.12 0.56 0.30 0.00
-3.2: 1.13 0.57 0.30 0.00
-3.0: 0.96 0.49 0.24 0.00
-2.8: 0.72 0.39 0.15 0.00
-2.6: 0.50 0.30 0.06 0.00
-2.4: 0.60 0.37 0.04 0.00
-2.2: 0.82 0.52 0.04 0.00
-2.0: 0.89 0.57 0.04 0.00
-1.8: 0.76 0.50 0.03 0.00
-1.6: 0.75 0.50 0.02 0.00
-1.4: 0.83 0.56 0.02 0.00
-1.2: 0.85 0.59 0.02 0.00
-1.0: 0.83 0.59 0.02 0.00
-0.8: 0.87 0.63 0.01 0.00
-0.6: 1.09 0.82 0.01 0.00
-0.4: 1.03 0.79 0.01 0.00
-0.2: 0.81 0.62 0.01 0.00
0.0: 0.38 0.29 0.00 0.00
0.2: 0.02 0.02 0.00 0.00
2.4: 0.07 0.02 0.04 0.00
2.6: 0.59 0.14 0.36 0.00
2.8: 0.93 0.23 0.56 0.01
3.0: 0.72 0.18 0.43 0.00
3.2: 0.58 0.14 0.35 0.01
3.4: 0.70 0.18 0.42 0.01
3.6: 0.50 0.13 0.30 0.01
3.8: 0.43 0.10 0.25 0.01
4.0: 0.21 0.05 0.12 0.00
4.2: 0.08 0.02 0.04 0.00
4.4: 0.26 0.06 0.13 0.01
4.6: 0.77 0.18 0.38 0.04
4.8: 0.96 0.22 0.46 0.08
5.0: 1.18 0.28 0.55 0.12
5.2: 1.11 0.27 0.50 0.14
5.4: 0.54 0.13 0.23 0.09

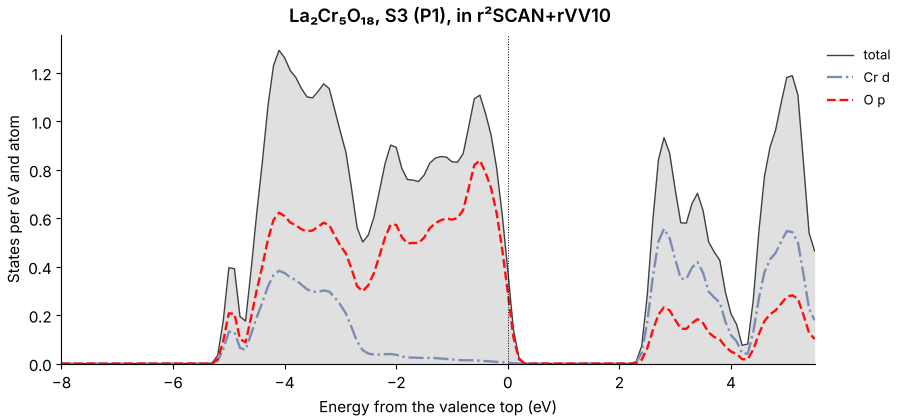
Density of states of S3, smeared by 0.1 eV. The gap on the k-mesh is 2.51 eV. The valence top has most weight on O p, and the conduction bottom on Cr d. No bands along a path were calculated for this cell of 50 atoms.

S4, an ordered state, has 50 atoms in the cell that was calculated.
Its relaxation, from the learned potential's structure, with the volume in Å³/atom, the pressure in GPa, the largest force in eV/Å and the energy in meV/atom above the last step's:
15.458 -2.10 0.570 +2.53
15.151 -1.67 0.572 +2.64
15.244 +0.25 0.055 +0.13
15.266 +0.26 0.074 +0.03
15.391 -0.67 0.082 +0.30
15.317 -0.28 0.058 +0.03
15.297 -0.20 0.019 0.00
15.165 +0.20 0.113 +0.15
15.222 +0.05 0.029 0.00
Relaxed:
P1; a 8.925, b 8.977, c 10.404, α 72.5, β 73.4, γ 87.5
La 0.299 0.696 0.008
La 0.691 0.313 0.985
La 0.307 0.692 0.477
La 0.699 0.299 0.515
Cr 0.035 0.299 0.162
Cr 0.963 0.706 0.819
Cr 0.294 0.048 0.142
Cr 0.700 0.957 0.856
Cr 0.556 0.561 0.741
Cr 0.053 0.283 0.661
Cr 0.943 0.712 0.325
Cr 0.312 0.023 0.651
Cr 0.693 0.973 0.340
Cr 0.449 0.449 0.291
O 0.426 0.183 0.040
O 0.557 0.839 0.431
O 0.399 0.588 0.686
O 0.244 0.952 0.051
O 0.931 0.264 0.070
O 0.815 0.575 0.430
O 0.750 0.053 0.948
O 0.674 0.707 0.664
O 0.360 0.930 0.261
O 0.042 0.659 0.193
O 0.924 0.348 0.293
O 0.636 0.100 0.220
O 0.646 0.398 0.723
O 0.128 0.129 0.226
O 0.169 0.434 0.064
O 0.079 0.735 0.904
O 0.852 0.882 0.258
O 0.506 0.533 0.916
O 0.453 0.148 0.554
O 0.568 0.825 0.958
O 0.493 0.467 0.434
O 0.259 0.935 0.556
O 0.944 0.234 0.579
O 0.835 0.568 0.919
O 0.745 0.057 0.439
O 0.612 0.435 0.175
O 0.368 0.898 0.773
O 0.062 0.662 0.681
O 0.945 0.335 0.791
O 0.635 0.077 0.738
O 0.356 0.613 0.238
O 0.156 0.122 0.728
O 0.171 0.427 0.555
O 0.061 0.750 0.404
O 0.867 0.878 0.770
O 0.338 0.301 0.326
La has 8 or 9 O at 2.45–2.74 Å; Cr has 4 O at 1.58–1.75 Å.
By those neighbours, the La polyhedra share corners with one another and form chains; the Cr polyhedra share corners with one another and form isolated groups. All the bonds between cations and anions together form a three-dimensional network.

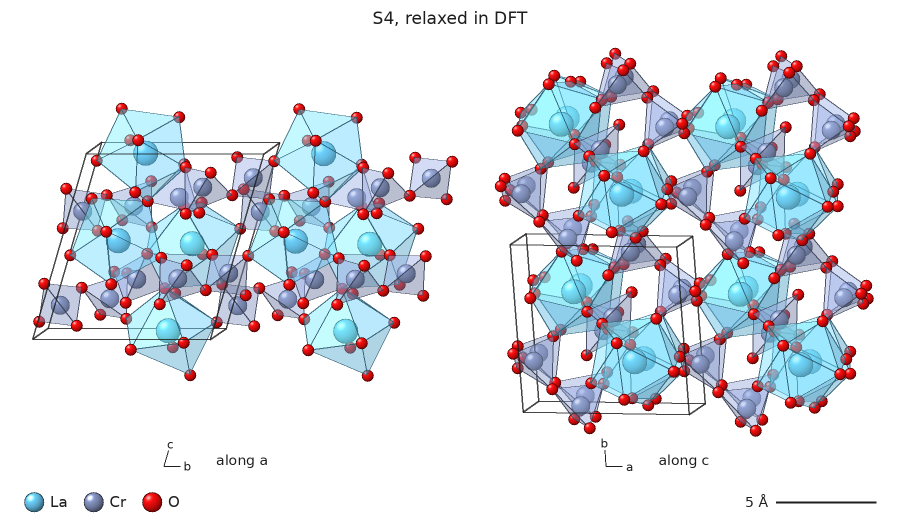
S4, relaxed in DFT, seen along a (left) and along c (right), with its conventional cell outlined. Polyhedra are drawn round La and Cr.

Volume 15.22 Å³/atom. Energy +3.2 meV/atom above DFT's lowest, where the learned potential had +2.4 above its own lowest of these.
On the final k-mesh, 3×3×3, the largest force is 0.029 eV/Å.
The gap is 2.50 eV, and the smallest direct one 2.53 eV.
The valence top lies at k = (-0.333, 0.333, 0.000) in the calculated cell's axes, and is 96% O p. Its inverse masses along x, y and z are 0.07, 0.12 and 0.12 per electron mass.
The conduction bottom lies at k = (0.000, 0.000, 0.000) in the calculated cell's axes, and is 72% Cr d and 23% O p. Its inverse masses along x, y and z are 0.33, 0.38 and 0.14 per electron mass.
The relaxation and the bands in r²SCAN+rVV10 took 18143 s on 16 CPU cores (AMD EPYC).
In our DFT code, on that code's own k-mesh, r²SCAN without rVV10 gives a gap of 2.51 eV and the hybrid with 26.4% exact exchange 4.72 eV. That share is 1/ε∞, with ε∞ = 3.78 from r²SCAN's linear response for S2, since this one's own ε∞ wasn't calculated. Adding the shift gives 4.72 eV.
The density of states per eV and atom, smeared by 0.1 eV, against the energy in eV from the valence top. An orbital's share counts only what lies in the atoms' spheres. Energies with no states are left out. Columns: total, O p, Cr d, La f.
-5.0: 0.21 0.11 0.07 0.00
-4.8: 0.55 0.29 0.18 0.00
-4.6: 0.12 0.06 0.04 0.00
-4.4: 0.75 0.36 0.23 0.00
-4.2: 1.17 0.56 0.35 0.00
-4.0: 1.25 0.60 0.37 0.00
-3.8: 1.22 0.59 0.36 0.00
-3.6: 1.23 0.60 0.35 0.00
-3.4: 1.18 0.59 0.32 0.00
-3.2: 1.12 0.57 0.29 0.00
-3.0: 0.99 0.51 0.25 0.00
-2.8: 0.64 0.34 0.14 0.00
-2.6: 0.54 0.32 0.07 0.00
-2.4: 0.60 0.37 0.04 0.00
-2.2: 0.78 0.49 0.03 0.00
-2.0: 0.89 0.57 0.04 0.00
-1.8: 0.83 0.54 0.03 0.00
-1.6: 0.73 0.48 0.02 0.00
-1.4: 0.73 0.49 0.02 0.00
-1.2: 0.84 0.58 0.02 0.00
-1.0: 0.79 0.56 0.02 0.00
-0.8: 0.99 0.72 0.01 0.00
-0.6: 1.11 0.83 0.01 0.00
-0.4: 0.86 0.66 0.01 0.00
-0.2: 0.86 0.66 0.01 0.00
0.0: 0.58 0.44 0.01 0.00
0.2: 0.03 0.02 0.00 0.00
2.4: 0.04 0.01 0.02 0.00
2.6: 0.37 0.08 0.23 0.00
2.8: 0.91 0.22 0.55 0.01
3.0: 0.96 0.24 0.57 0.01
3.2: 0.53 0.13 0.32 0.01
3.4: 0.76 0.20 0.46 0.01
3.6: 0.40 0.11 0.24 0.00
3.8: 0.30 0.07 0.17 0.00
4.0: 0.47 0.11 0.28 0.01
4.2: 0.05 0.01 0.03 0.00
4.4: 0.13 0.03 0.06 0.01
4.6: 0.70 0.15 0.33 0.04
4.8: 1.08 0.25 0.51 0.09
5.0: 1.20 0.27 0.55 0.13
5.2: 1.04 0.24 0.46 0.14
5.4: 0.65 0.16 0.28 0.11

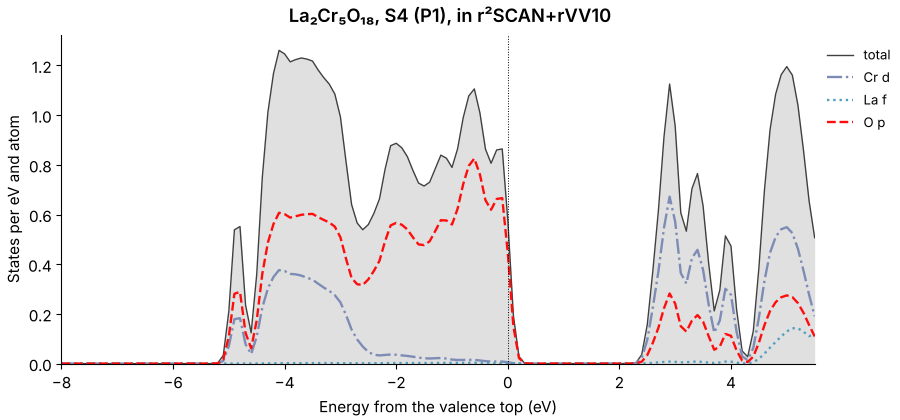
Density of states of S4, smeared by 0.1 eV. The gap on the k-mesh is 2.50 eV. The valence top has most weight on O p, and the conduction bottom on Cr d. No bands along a path were calculated for this cell of 50 atoms.

S496, an ordered state, has 25 atoms in the cell that was calculated.
Relaxed:
P1; a 4.998, b 6.734, c 11.228, α 89.1, β 77.4, γ 69.5
La 0.627 0.891 0.674
La 0.708 0.105 0.311
Cr 0.297 0.721 0.420
Cr 0.054 0.270 0.550
Cr 0.172 0.423 0.118
Cr 0.257 0.528 0.829
Cr 0.422 0.954 0.050
O 0.300 0.311 0.758
O 0.046 0.738 0.777
O 0.971 0.257 0.418
O 0.914 0.131 0.647
O 0.122 0.177 0.138
O 0.422 0.155 0.524
O 0.506 0.358 0.124
O 0.709 0.944 0.097
O 0.417 0.478 0.361
O 0.418 0.873 0.325
O 0.328 0.757 0.085
O 0.084 0.512 0.984
O 0.961 0.574 0.231
O 0.931 0.832 0.446
O 0.398 0.728 0.547
O 0.942 0.516 0.599
O 0.463 0.984 0.904
O 0.565 0.555 0.820
La has 8 or 9 O at 2.42–2.83 Å; Cr has 4 O at 1.56–1.82 Å.
By those neighbours, the La polyhedra share edges with one another and form isolated groups; the Cr polyhedra share corners with one another and form isolated groups. All the bonds between cations and anions together form a three-dimensional network.
Volume 13.78 Å³/atom. Energy +32.9 meV/atom above DFT's lowest, where the learned potential had +29.8 above its own lowest of these.
On the final k-mesh, 5×4×2, the largest force is 0.030 eV/Å.
The gap is 1.95 eV, and the smallest direct one 1.98 eV.
The valence top lies at R, and is 96% O p. Its inverse masses along x, y and z are 0.04, 0.37 and 0.02 per electron mass.
The conduction bottom lies at Y, and is 68% Cr d and 28% O p. Its inverse masses along x, y and z are 0.12, 0.17 and 0.15 per electron mass.
The relaxation and the bands in r²SCAN+rVV10 took 2974 s on 16 CPU cores (AMD EPYC).
In our DFT code, on that code's own k-mesh, r²SCAN without rVV10 gives a gap of 1.99 eV and the hybrid with 26.4% exact exchange 4.10 eV. That share is 1/ε∞, with ε∞ = 3.78 from r²SCAN's linear response for S2, since this one's own ε∞ wasn't calculated. Adding the shift gives 4.07 eV.

S5, an ordered state, has 50 atoms in the cell that was calculated.
Its relaxation, from the learned potential's structure, with the volume in Å³/atom, the pressure in GPa, the largest force in eV/Å and the energy in meV/atom above the last step's:
15.354 -1.94 0.592 +1.92
15.049 -1.64 0.612 +1.94
15.080 +0.39 0.058 -0.36
15.118 +0.13 0.061 -0.45
15.069 -0.08 0.042 -0.48
14.841 -0.29 0.289 +0.37
14.938 +0.21 0.067 -0.24
14.993 0.00 0.065 -0.38
15.000 +0.18 0.043 -0.40
15.006 +0.37 0.061 -0.41
15.094 +0.13 0.313 0.00
The relaxation didn't finish. Its last structure:
P1; a 8.936, b 8.978, c 10.591, α 72.1, β 68.9, γ 86.0
La 0.756 0.094 0.100
La 0.184 0.720 0.611
La 0.701 0.175 0.652
La 0.087 0.757 0.174
Cr 0.505 0.699 0.237
Cr 0.361 0.166 0.026
Cr 0.701 0.482 0.383
Cr 0.136 0.376 0.469
Cr 0.004 0.016 0.827
Cr 0.457 0.763 0.810
Cr 0.426 0.135 0.449
Cr 0.739 0.501 0.817
Cr 0.106 0.421 0.000
Cr 0.973 0.977 0.383
O 0.813 0.637 0.344
O 0.983 0.279 0.033
O 0.827 0.101 0.843
O 0.601 0.521 0.260
O 0.372 0.696 0.169
O 0.314 0.989 0.475
O 0.139 0.475 0.573
O 0.089 0.127 0.323
O 0.574 0.442 0.543
O 0.595 0.147 0.319
O 0.422 0.721 0.392
O 0.177 0.512 0.832
O 0.080 0.815 0.407
O 0.804 0.329 0.381
O 0.640 0.837 0.136
O 0.467 0.115 0.126
O 0.264 0.337 0.052
O 0.978 0.924 0.998
O 0.888 0.622 0.768
O 0.998 0.239 0.553
O 0.903 0.964 0.259
O 0.555 0.592 0.853
O 0.429 0.778 0.665
O 0.237 0.023 0.063
O 0.019 0.540 0.089
O 0.146 0.143 0.764
O 0.765 0.423 0.693
O 0.476 0.209 0.862
O 0.284 0.752 0.935
O 0.103 0.492 0.334
O 0.038 0.895 0.733
O 0.725 0.366 0.963
O 0.565 0.909 0.795
O 0.467 0.123 0.588
O 0.326 0.305 0.407
O 0.829 0.982 0.530
La has 8 or 9 O at 2.36–2.69 Å; Cr has 4 O at 1.58–1.77 Å.
By those neighbours, the La polyhedra share corners and edges with one another and form isolated groups; the Cr polyhedra share corners with one another and form isolated groups. All the bonds between cations and anions together form a three-dimensional network.

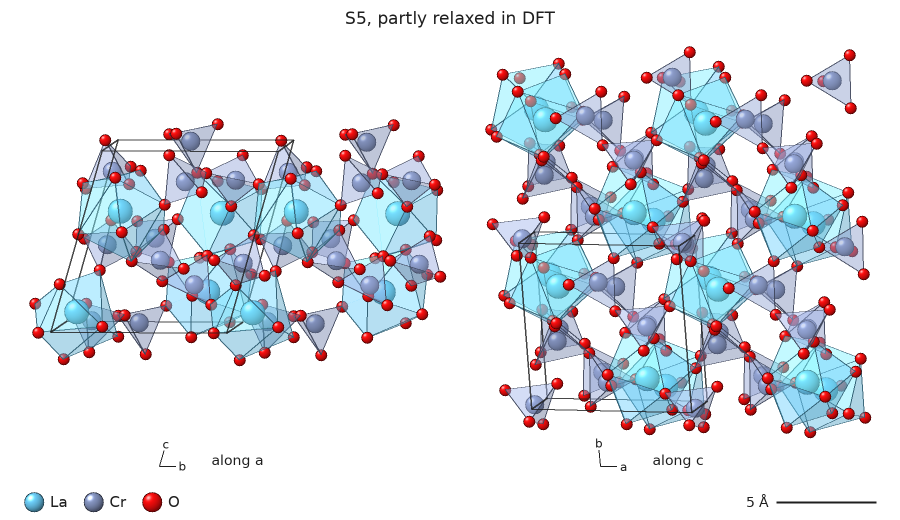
S5, partly relaxed in DFT, seen along a (left) and along c (right), with its conventional cell outlined. Polyhedra are drawn round La and Cr.

Volume 15.07 Å³/atom. Energy +4.3 meV/atom above DFT's lowest, where the learned potential had +3.6 above its own lowest of these.
On the final k-mesh, 3×3×3, the largest force is 0.025 eV/Å.
The gap is 2.52 eV, and the smallest direct one 2.53 eV.
The valence top lies at k = (0.000, 0.333, 0.000) in the calculated cell's axes, and is 96% O p. Its inverse masses along x, y and z are 0.03, 0.04 and 0.05 per electron mass.
The conduction bottom lies at k = (-0.333, 0.000, 0.333) in the calculated cell's axes, and is 71% Cr d and 24% O p. Its inverse masses along x, y and z are -0.01, 0.21 and 0.08 per electron mass.
The relaxation and the bands in r²SCAN+rVV10 took 17814 s on 16 CPU cores (AMD EPYC).
In our DFT code, on that code's own k-mesh, r²SCAN without rVV10 gives a gap of 2.52 eV and the hybrid with 26.4% exact exchange 4.73 eV. That share is 1/ε∞, with ε∞ = 3.78 from r²SCAN's linear response for S2, since this one's own ε∞ wasn't calculated. Adding the shift gives 4.73 eV.
The density of states per eV and atom, smeared by 0.1 eV, against the energy in eV from the valence top. An orbital's share counts only what lies in the atoms' spheres. Energies with no states are left out. Columns: total, O p, Cr d, La f.
-5.2: 0.07 0.04 0.02 0.00
-5.0: 0.35 0.19 0.12 0.00
-4.8: 0.28 0.14 0.09 0.00
-4.6: 0.39 0.19 0.12 0.00
-4.4: 0.89 0.43 0.27 0.00
-4.2: 1.22 0.59 0.36 0.00
-4.0: 1.29 0.62 0.38 0.00
-3.8: 1.19 0.58 0.35 0.00
-3.6: 1.06 0.53 0.29 0.00
-3.4: 1.13 0.57 0.30 0.00
-3.2: 1.10 0.56 0.29 0.00
-3.0: 1.00 0.51 0.25 0.00
-2.8: 0.64 0.35 0.12 0.00
-2.6: 0.50 0.30 0.05 0.00
-2.4: 0.64 0.40 0.04 0.00
-2.2: 0.84 0.53 0.04 0.00
-2.0: 0.85 0.54 0.03 0.00
-1.8: 0.75 0.49 0.03 0.00
-1.6: 0.77 0.51 0.02 0.00
-1.4: 0.83 0.56 0.02 0.00
-1.2: 0.88 0.61 0.02 0.00
-1.0: 0.86 0.62 0.02 0.00
-0.8: 0.91 0.67 0.01 0.00
-0.6: 1.08 0.81 0.01 0.00
-0.4: 0.93 0.72 0.01 0.00
-0.2: 0.67 0.51 0.01 0.00
0.0: 0.45 0.34 0.00 0.00
0.2: 0.03 0.02 0.00 0.00
2.4: 0.10 0.02 0.06 0.00
2.6: 0.66 0.16 0.40 0.00
2.8: 1.00 0.25 0.60 0.01
3.0: 0.58 0.15 0.35 0.00
3.2: 0.59 0.14 0.35 0.01
3.4: 0.72 0.19 0.43 0.01
3.6: 0.48 0.12 0.28 0.01
3.8: 0.42 0.10 0.25 0.01
4.0: 0.23 0.06 0.13 0.00
4.2: 0.03 0.01 0.01 0.00
4.4: 0.32 0.07 0.16 0.01
4.6: 0.81 0.18 0.39 0.05
4.8: 1.03 0.24 0.49 0.09
5.0: 1.18 0.28 0.54 0.13
5.2: 0.97 0.23 0.43 0.14
5.4: 0.54 0.12 0.22 0.10

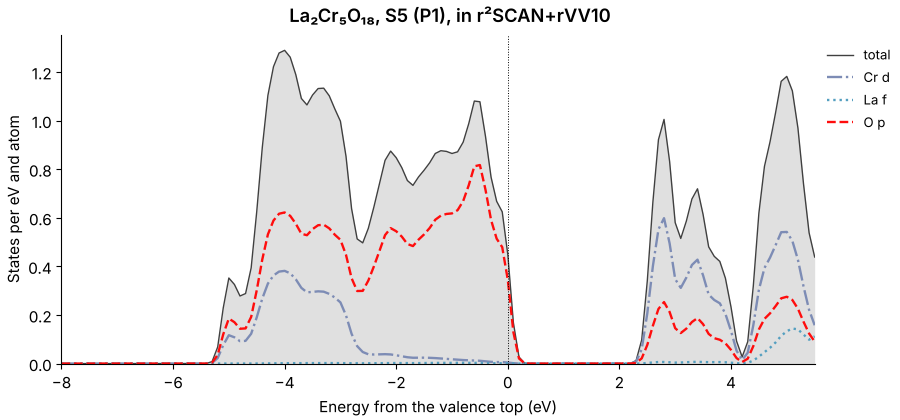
Density of states of S5, smeared by 0.1 eV. The gap on the k-mesh is 2.52 eV. The valence top has most weight on O p, and the conduction bottom on Cr d. No bands along a path were calculated for this cell of 50 atoms.

S6, an ordered state, has 50 atoms in the cell that was calculated.
Its relaxation, from the learned potential's structure, with the volume in Å³/atom, the pressure in GPa, the largest force in eV/Å and the energy in meV/atom above the last step's:
15.413 -2.16 0.557 +2.62
15.106 -1.64 0.574 +2.45
15.134 +0.26 0.077 +0.11
15.255 -0.21 0.049 +0.15
15.179 -0.29 0.020 +0.05
15.133 -0.19 0.043 +0.02
15.126 +0.05 0.020 0.00
Relaxed:
P1; a 8.723, b 8.975, c 10.585, α 71.7, β 74.1, γ 87.0
La 0.319 0.678 0.023
La 0.683 0.324 0.975
La 0.289 0.708 0.475
La 0.714 0.295 0.523
Cr 0.033 0.300 0.178
Cr 0.969 0.702 0.820
Cr 0.291 0.042 0.128
Cr 0.711 0.961 0.871
Cr 0.586 0.571 0.707
Cr 0.073 0.280 0.686
Cr 0.929 0.723 0.312
Cr 0.322 0.011 0.667
Cr 0.681 0.992 0.331
Cr 0.416 0.432 0.293
O 0.420 0.181 0.028
O 0.540 0.865 0.429
O 0.456 0.570 0.620
O 0.245 0.946 0.036
O 0.899 0.298 0.101
O 0.804 0.582 0.414
O 0.758 0.057 0.962
O 0.695 0.726 0.641
O 0.363 0.922 0.244
O 0.034 0.674 0.182
O 0.956 0.338 0.321
O 0.617 0.125 0.217
O 0.694 0.409 0.715
O 0.119 0.116 0.212
O 0.175 0.426 0.079
O 0.104 0.705 0.897
O 0.829 0.892 0.246
O 0.498 0.548 0.872
O 0.463 0.137 0.569
O 0.582 0.822 0.971
O 0.307 0.593 0.283
O 0.251 0.931 0.576
O 0.959 0.238 0.604
O 0.828 0.576 0.919
O 0.752 0.071 0.422
O 0.545 0.434 0.380
O 0.385 0.878 0.781
O 0.046 0.665 0.677
O 0.968 0.329 0.816
O 0.640 0.080 0.755
O 0.506 0.455 0.127
O 0.173 0.111 0.752
O 0.198 0.421 0.584
O 0.044 0.764 0.394
O 0.884 0.886 0.787
O 0.307 0.277 0.357
La has 8 or 9 O at 2.42–2.67 Å; Cr has 4 O at 1.58–1.75 Å.
By those neighbours, the La polyhedra share corners and edges with one another and form isolated groups; the Cr polyhedra share corners with one another and form isolated groups. All the bonds between cations and anions together form a three-dimensional network.

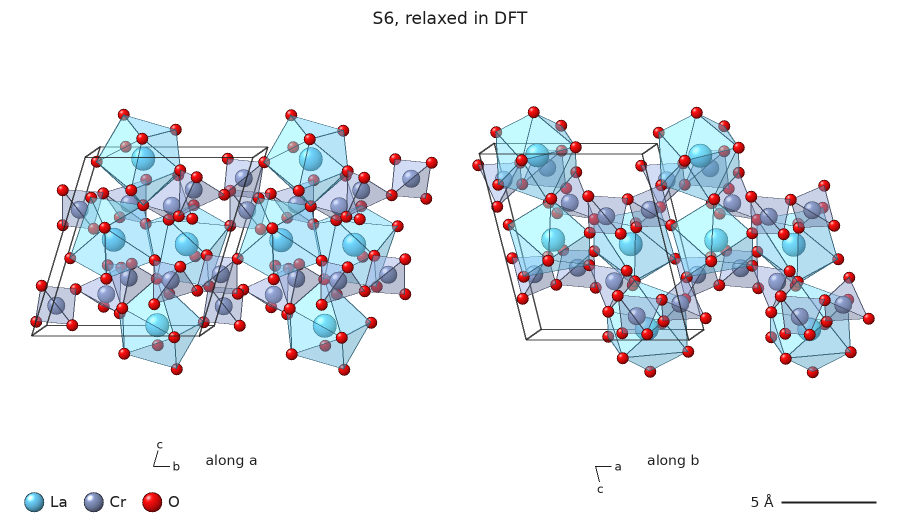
S6, relaxed in DFT, seen along a (left) and along b (right), with its conventional cell outlined. Polyhedra are drawn round La and Cr.

Volume 15.13 Å³/atom. Energy +4.6 meV/atom above DFT's lowest, where the learned potential had +4.5 above its own lowest of these.
On the final k-mesh, 3×3×3, the largest force is 0.028 eV/Å.
The gap is 2.51 eV, and the smallest direct one 2.53 eV.
The valence top lies at k = (0.000, 0.000, 0.333) in the calculated cell's axes, and is 97% O p. Its inverse masses along x, y and z are 0.19, 0.13 and 0.14 per electron mass.
The conduction bottom lies at k = (0.000, 0.000, 0.000) in the calculated cell's axes, and is 71% Cr d and 24% O p. Its inverse masses along x, y and z are 0.32, 0.24 and 0.11 per electron mass.
The relaxation and the bands in r²SCAN+rVV10 took 30145 s on 16 CPU cores (AMD EPYC).
In our DFT code, on that code's own k-mesh, r²SCAN without rVV10 gives a gap of 2.51 eV and the hybrid with 26.4% exact exchange 4.72 eV. That share is 1/ε∞, with ε∞ = 3.78 from r²SCAN's linear response for S2, since this one's own ε∞ wasn't calculated. Adding the shift gives 4.72 eV.
The density of states per eV and atom, smeared by 0.1 eV, against the energy in eV from the valence top. An orbital's share counts only what lies in the atoms' spheres. Energies with no states are left out. Columns: total, O p, Cr d, La f.
-5.2: 0.01 0.01 0.00 0.00
-5.0: 0.29 0.15 0.10 0.00
-4.8: 0.42 0.22 0.14 0.00
-4.6: 0.20 0.10 0.06 0.00
-4.4: 0.78 0.38 0.23 0.00
-4.2: 1.17 0.56 0.35 0.00
-4.0: 1.22 0.59 0.36 0.00
-3.8: 1.30 0.63 0.38 0.00
-3.6: 1.14 0.56 0.32 0.00
-3.4: 1.11 0.56 0.30 0.00
-3.2: 1.15 0.58 0.30 0.00
-3.0: 0.96 0.49 0.24 0.00
-2.8: 0.72 0.39 0.14 0.00
-2.6: 0.53 0.31 0.07 0.00
-2.4: 0.60 0.37 0.04 0.00
-2.2: 0.74 0.46 0.04 0.00
-2.0: 0.83 0.53 0.04 0.00
-1.8: 0.84 0.54 0.03 0.00
-1.6: 0.68 0.45 0.02 0.00
-1.4: 0.82 0.55 0.03 0.00
-1.2: 0.90 0.62 0.03 0.00
-1.0: 0.78 0.55 0.02 0.00
-0.8: 0.87 0.64 0.01 0.00
-0.6: 1.13 0.85 0.02 0.00
-0.4: 0.80 0.60 0.01 0.00
-0.2: 1.00 0.77 0.01 0.00
0.0: 0.57 0.44 0.01 0.00
0.2: 0.02 0.02 0.00 0.00
2.4: 0.04 0.01 0.03 0.00
2.6: 0.42 0.10 0.26 0.00
2.8: 0.89 0.22 0.54 0.01
3.0: 0.93 0.24 0.56 0.01
3.2: 0.49 0.12 0.30 0.00
3.4: 0.78 0.20 0.47 0.01
3.6: 0.43 0.11 0.25 0.00
3.8: 0.32 0.08 0.19 0.01
4.0: 0.40 0.09 0.23 0.01
4.2: 0.08 0.02 0.05 0.00
4.4: 0.15 0.03 0.07 0.01
4.6: 0.64 0.14 0.31 0.04
4.8: 1.00 0.22 0.47 0.08
5.0: 1.25 0.28 0.57 0.15
5.2: 1.15 0.27 0.51 0.17
5.4: 0.65 0.14 0.26 0.14

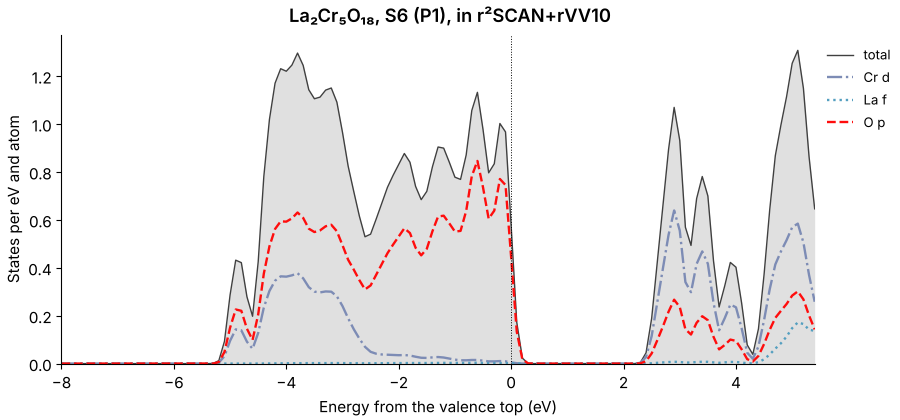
Density of states of S6, smeared by 0.1 eV. The gap on the k-mesh is 2.51 eV. The valence top has most weight on O p, and the conduction bottom on Cr d. No bands along a path were calculated for this cell of 50 atoms.

S7, an ordered state, has 50 atoms in the cell that was calculated.
Its relaxation, from the learned potential's structure, with the volume in Å³/atom, the pressure in GPa, the largest force in eV/Å and the energy in meV/atom above the last step's:
15.721 -2.09 0.520 +2.52
15.408 -1.62 0.571 +2.47
15.473 +0.21 0.049 +0.14
15.475 +0.01 0.031 0.00
Relaxed:
P-1; a 8.949, b 8.969, c 10.628, α 70.7, β 74.1, γ 86.8
La 2i 0.279 0.741 0.979
La 2i 0.681 0.338 0.469
Cr 2i 0.063 0.303 0.171
Cr 2i 0.321 0.022 0.177
Cr 2i 0.725 0.935 0.379
Cr 2i 0.538 0.545 0.746
Cr 2i 0.017 0.297 0.668
O 2i 0.464 0.135 0.158
O 2i 0.374 0.646 0.772
O 2i 0.151 0.122 0.215
O 2i 0.972 0.300 0.061
O 2i 0.842 0.588 0.346
O 2i 0.687 0.060 0.462
O 2i 0.452 0.599 0.113
O 2i 0.335 0.985 0.035
O 2i 0.069 0.786 0.169
O 2i 0.940 0.311 0.311
O 2i 0.684 0.141 0.698
O 2i 0.181 0.455 0.101
O 2i 0.413 0.197 0.568
O 2i 0.315 0.340 0.308
O 2i 0.101 0.153 0.595
O 2i 0.893 0.386 0.589
O 2i 0.756 0.025 0.215
O 2i 0.525 0.477 0.621
La has 8 or 9 O at 2.42–2.69 Å; Cr has 4 O at 1.58–1.76 Å.
By those neighbours, the La polyhedra share corners and edges with one another and form isolated groups; the Cr polyhedra share corners with one another and form isolated groups. All the bonds between cations and anions together form a three-dimensional network.

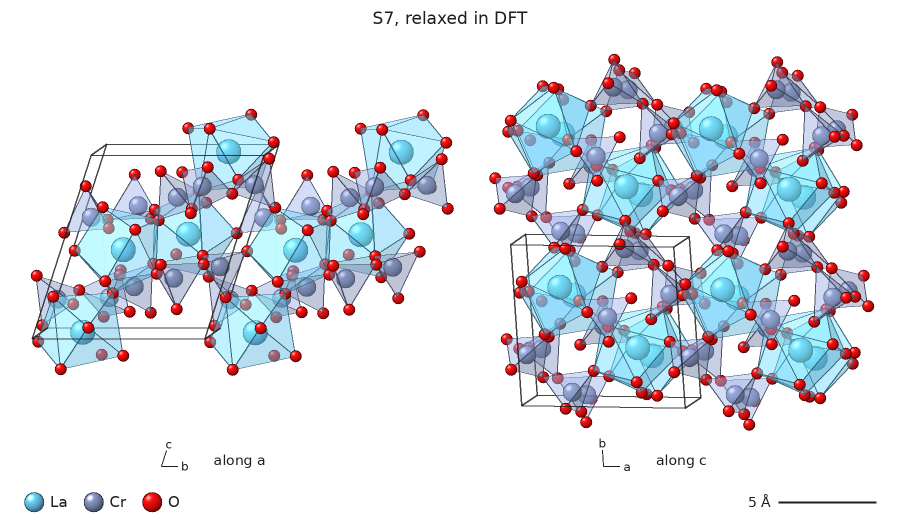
S7, relaxed in DFT, seen along a (left) and along c (right), with its conventional cell outlined. Polyhedra are drawn round La and Cr.

Volume 15.48 Å³/atom. Energy +5.4 meV/atom above DFT's lowest, where the learned potential had +4.6 above its own lowest of these.
On the final k-mesh, 3×3×3, the largest force is 0.033 eV/Å.
The gap is 2.50 eV, and the smallest direct one 2.52 eV.
The valence top lies at k = (0.000, 0.333, 0.333) in the calculated cell's axes, and is 96% O p. Its inverse masses along x, y and z are 0.22, 0.04 and 0.17 per electron mass.
The conduction bottom lies at k = (-0.333, -0.333, 0.333) in the calculated cell's axes, and is 71% Cr d and 24% O p. Its inverse masses along x, y and z are 0.06, 0.22 and 0.20 per electron mass.
The relaxation and the bands in r²SCAN+rVV10 took 26337 s on 16 CPU cores (AMD EPYC).
In our DFT code, on that code's own k-mesh, r²SCAN without rVV10 gives a gap of 2.50 eV and the hybrid with 26.4% exact exchange 4.70 eV. That share is 1/ε∞, with ε∞ = 3.78 from r²SCAN's linear response for S2, since this one's own ε∞ wasn't calculated. Adding the shift gives 4.71 eV.
The density of states per eV and atom, smeared by 0.1 eV, against the energy in eV from the valence top. An orbital's share counts only what lies in the atoms' spheres. Energies with no states are left out. Columns: total, O p, Cr d, La f.
-5.2: 0.11 0.06 0.04 0.00
-5.0: 0.29 0.15 0.10 0.00
-4.8: 0.32 0.16 0.10 0.00
-4.6: 0.31 0.15 0.10 0.00
-4.4: 0.85 0.41 0.26 0.00
-4.2: 1.26 0.61 0.38 0.00
-4.0: 1.33 0.64 0.39 0.00
-3.8: 1.21 0.59 0.35 0.00
-3.6: 1.11 0.55 0.31 0.00
-3.4: 1.16 0.58 0.31 0.00
-3.2: 1.08 0.55 0.28 0.00
-3.0: 0.91 0.47 0.22 0.00
-2.8: 0.68 0.37 0.13 0.00
-2.6: 0.49 0.29 0.05 0.00
-2.4: 0.59 0.36 0.03 0.00
-2.2: 0.85 0.54 0.04 0.00
-2.0: 0.92 0.59 0.04 0.00
-1.8: 0.77 0.51 0.03 0.00
-1.6: 0.71 0.47 0.02 0.00
-1.4: 0.86 0.58 0.02 0.00
-1.2: 0.90 0.62 0.02 0.00
-1.0: 0.72 0.51 0.01 0.00
-0.8: 0.89 0.66 0.01 0.00
-0.6: 1.09 0.81 0.01 0.00
-0.4: 0.92 0.70 0.01 0.00
-0.2: 0.95 0.73 0.01 0.00
0.0: 0.31 0.24 0.00 0.00
0.2: 0.01 0.01 0.00 0.00
2.4: 0.11 0.02 0.06 0.00
2.6: 0.60 0.14 0.36 0.00
2.8: 0.93 0.23 0.56 0.01
3.0: 0.72 0.18 0.43 0.01
3.2: 0.57 0.14 0.35 0.01
3.4: 0.78 0.20 0.46 0.01
3.6: 0.52 0.13 0.31 0.01
3.8: 0.22 0.05 0.13 0.00
4.0: 0.28 0.07 0.16 0.01
4.2: 0.09 0.02 0.05 0.00
4.4: 0.35 0.08 0.17 0.01
4.6: 0.78 0.18 0.38 0.05
4.8: 1.09 0.25 0.51 0.10
5.0: 1.11 0.25 0.50 0.13
5.2: 1.03 0.24 0.45 0.16
5.4: 0.61 0.13 0.23 0.15

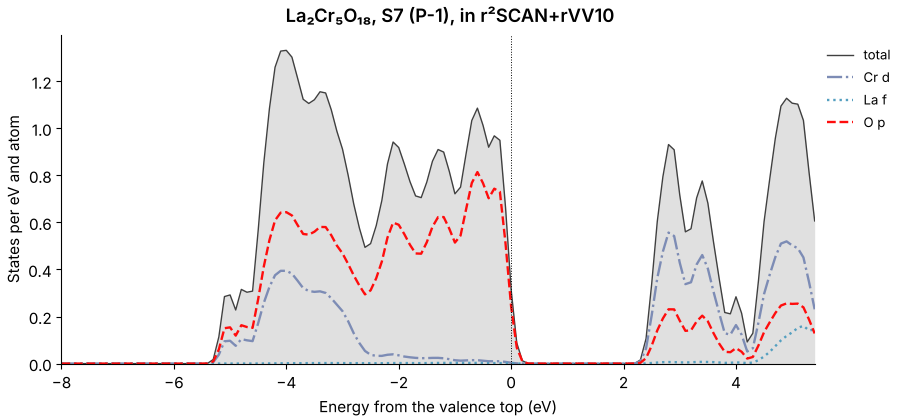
Density of states of S7, smeared by 0.1 eV. The gap on the k-mesh is 2.50 eV. The valence top has most weight on O p, and the conduction bottom on Cr d. No bands along a path were calculated for this cell of 50 atoms.

S792, an ordered state, has 50 atoms in the cell that was calculated.
Relaxed:
P1; a 9.598, b 10.568, c 10.593, α 85.1, β 64.3, γ 64.0
La 0.698 0.682 0.980
La 0.199 0.976 0.683
La 0.369 0.316 0.036
La 0.869 0.036 0.315
Cr 0.755 0.236 0.651
Cr 0.258 0.650 0.233
Cr 0.665 0.757 0.359
Cr 0.163 0.359 0.756
Cr 0.863 0.424 0.237
Cr 0.362 0.236 0.425
Cr 0.033 0.765 0.562
Cr 0.528 0.567 0.766
Cr 0.793 0.994 0.001
Cr 0.292 0.002 0.995
O 0.261 0.379 0.838
O 0.761 0.840 0.380
O 0.961 0.145 0.604
O 0.463 0.600 0.141
O 0.197 0.551 0.184
O 0.699 0.183 0.551
O 0.470 0.817 0.484
O 0.968 0.486 0.816
O 0.361 0.122 0.946
O 0.863 0.944 0.121
O 0.924 0.048 0.878
O 0.422 0.879 0.051
O 0.806 0.481 0.113
O 0.305 0.112 0.482
O 0.939 0.906 0.501
O 0.430 0.507 0.904
O 0.399 0.668 0.705
O 0.901 0.705 0.657
O 0.297 0.308 0.309
O 0.798 0.309 0.310
O 0.296 0.932 0.860
O 0.795 0.859 0.932
O 0.597 0.125 0.073
O 0.096 0.075 0.124
O 0.271 0.360 0.574
O 0.774 0.574 0.359
O 0.698 0.417 0.643
O 0.206 0.643 0.412
O 0.111 0.804 0.654
O 0.611 0.652 0.807
O 0.071 0.354 0.173
O 0.570 0.171 0.356
O 0.156 0.210 0.777
O 0.659 0.778 0.209
O 0.150 0.811 0.218
O 0.647 0.220 0.812
La has 7 or 8 O at 2.37–2.67 Å; Cr has 4 O at 1.58–1.77 Å.
By those neighbours, no two La share an anion; the Cr polyhedra share corners with one another and form isolated groups. All the bonds between cations and anions together form a three-dimensional network.
Volume 17.25 Å³/atom. Energy +40.5 meV/atom above DFT's lowest, where the learned potential had +39.3 above its own lowest of these.
On the final k-mesh, 3×3×3, the largest force is 0.036 eV/Å.
The gap is 2.55 eV, and the smallest direct one 2.57 eV.
The valence top lies at k = (0.000, -0.333, 0.333) in the calculated cell's axes, and is 97% O p. Its inverse masses along x, y and z are 0.25, 0.04 and 0.05 per electron mass.
The conduction bottom lies at k = (-0.333, 0.333, 0.333) in the calculated cell's axes, and is 70% Cr d and 26% O p. Its inverse masses along x, y and z are 0.06, 0.03 and 0.06 per electron mass.
The relaxation and the bands in r²SCAN+rVV10 took 28253 s on 16 CPU cores (AMD EPYC).
In our DFT code, on that code's own k-mesh, r²SCAN without rVV10 gives a gap of 2.54 eV and the hybrid with 26.4% exact exchange 4.70 eV. That share is 1/ε∞, with ε∞ = 3.78 from r²SCAN's linear response for S2, since this one's own ε∞ wasn't calculated. Adding the shift gives 4.71 eV.

S8, an ordered state, has 50 atoms in the cell that was calculated.
Its relaxation, from the learned potential's structure, with the volume in Å³/atom, the pressure in GPa, the largest force in eV/Å and the energy in meV/atom above the last step's:
15.644 -2.10 0.561 +4.06
15.333 -1.68 0.575 +4.26
15.369 +0.33 0.081 +1.72
15.454 -0.03 0.147 +1.62
15.391 -0.37 0.161 +1.27
15.280 -0.18 0.164 +1.06
15.124 -0.33 0.449 +0.90
15.041 -0.12 0.243 +0.61
14.907 +0.10 0.116 +0.28
14.828 -0.62 0.343 +0.69
15.008 +0.22 0.263 +0.27
14.978 -0.15 0.150 +0.05
14.948 +0.04 0.159 +0.05
14.946 -0.01 0.057 0.00
14.911 +0.45 0.078 +0.06
14.956 +0.07 0.071 +0.02
14.953 +0.14 0.017 0.00
14.992 -0.27 0.183 +0.11
14.961 -0.02 0.026 0.00
Relaxed:
Cm; a 12.903, b 12.494, c 5.038, α 90.0, β 112.9, γ 90.0
La 4b 0.060 0.805 0.261
Cr 4b 0.890 0.374 0.609
Cr 4b 0.231 0.631 0.911
Cr 2a 0.511 0.500 0.771
O 4b 0.758 0.629 0.550
O 4b 0.859 0.851 0.951
O 4b 0.071 0.887 0.731
O 2a 0.923 0.500 0.511
O 4b 0.919 0.285 0.418
O 4b 0.200 0.289 0.117
O 2a 0.384 0.500 0.554
O 4b 0.149 0.653 0.581
O 4b 0.966 0.353 0.945
O 2a 0.208 0.500 0.999
O 2a 0.528 0.500 0.121
La has 9 O at 2.46–2.92 Å; Cr has 4 O at 1.58–1.75 Å.
By those neighbours, the La polyhedra share corners with one another and form chains; the Cr polyhedra share corners with one another and form isolated groups. All the bonds between cations and anions together form a three-dimensional network.

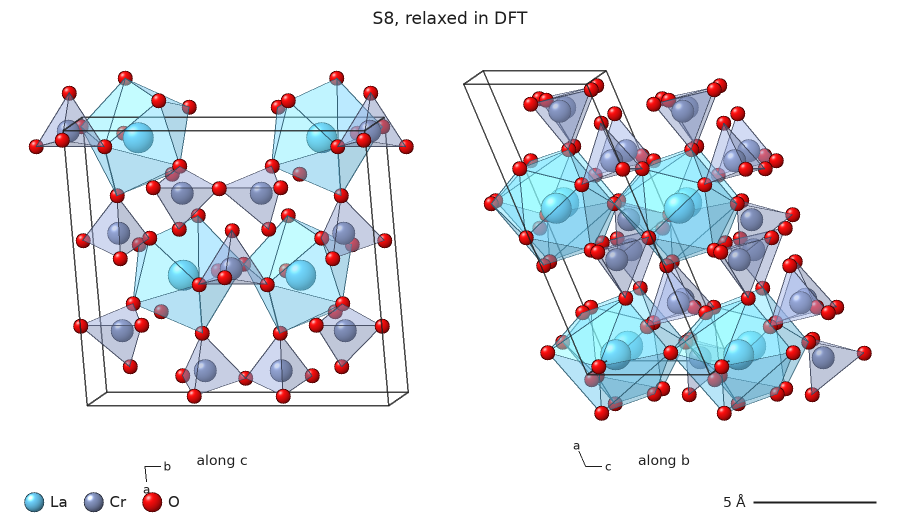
S8, relaxed in DFT, seen along c (left) and along b (right), with its conventional cell outlined. Polyhedra are drawn round La and Cr.

Volume 14.96 Å³/atom. Energy +5.5 meV/atom above DFT's lowest, where the learned potential had +5.7 above its own lowest of these.
On the final k-mesh, 3×3×3, the largest force is 0.027 eV/Å.
The gap is 2.57 eV, and the smallest direct one 2.58 eV.
The valence top lies at k = (0.000, 0.000, 0.000) in the calculated cell's axes, and is 96% O p. Its inverse masses along x, y and z are 0.47, -0.01 and 0.12 per electron mass.
The conduction bottom lies at k = (0.333, 0.333, 0.000) in the calculated cell's axes, and is 71% Cr d and 24% O p. Its inverse masses along x, y and z are 0.12, 0.40 and 0.20 per electron mass.
The relaxation and the bands in r²SCAN+rVV10 took 29517 s on 16 CPU cores (AMD EPYC).
In our DFT code, on that code's own k-mesh, r²SCAN without rVV10 gives a gap of 2.56 eV and the hybrid with 26.4% exact exchange 4.78 eV. That share is 1/ε∞, with ε∞ = 3.78 from r²SCAN's linear response for S2, since this one's own ε∞ wasn't calculated. Adding the shift gives 4.79 eV.
The density of states per eV and atom, smeared by 0.1 eV, against the energy in eV from the valence top. An orbital's share counts only what lies in the atoms' spheres. Energies with no states are left out. Columns: total, O p, Cr d, La f.
-5.2: 0.01 0.01 0.00 0.00
-5.0: 0.28 0.15 0.09 0.00
-4.8: 0.43 0.22 0.14 0.00
-4.6: 0.19 0.09 0.06 0.00
-4.4: 0.80 0.39 0.24 0.00
-4.2: 1.16 0.56 0.34 0.00
-4.0: 1.23 0.59 0.36 0.00
-3.8: 1.32 0.64 0.39 0.00
-3.6: 1.34 0.65 0.39 0.00
-3.4: 1.05 0.52 0.29 0.00
-3.2: 1.15 0.59 0.29 0.00
-3.0: 0.90 0.47 0.21 0.00
-2.8: 0.61 0.33 0.13 0.00
-2.6: 0.64 0.38 0.07 0.00
-2.4: 0.53 0.33 0.03 0.00
-2.2: 0.75 0.47 0.03 0.00
-2.0: 0.90 0.57 0.04 0.00
-1.8: 0.85 0.55 0.03 0.00
-1.6: 0.79 0.52 0.03 0.00
-1.4: 0.72 0.49 0.02 0.00
-1.2: 0.82 0.56 0.02 0.00
-1.0: 0.77 0.55 0.02 0.00
-0.8: 0.97 0.71 0.02 0.00
-0.6: 1.04 0.78 0.01 0.00
-0.4: 0.98 0.74 0.01 0.00
-0.2: 0.87 0.67 0.01 0.00
0.0: 0.46 0.36 0.00 0.00
0.2: 0.02 0.02 0.00 0.00
2.4: 0.02 0.01 0.01 0.00
2.6: 0.37 0.08 0.22 0.00
2.8: 0.86 0.21 0.52 0.01
3.0: 1.07 0.26 0.64 0.01
3.2: 0.72 0.17 0.43 0.01
3.4: 0.75 0.20 0.45 0.01
3.6: 0.23 0.06 0.13 0.00
3.8: 0.31 0.07 0.18 0.00
4.0: 0.41 0.10 0.24 0.01
4.2: 0.08 0.02 0.04 0.00
4.4: 0.18 0.04 0.09 0.01
4.6: 0.69 0.15 0.33 0.05
4.8: 1.15 0.26 0.54 0.10
5.0: 1.17 0.26 0.52 0.15
5.2: 0.84 0.18 0.34 0.18
5.4: 0.66 0.12 0.22 0.23

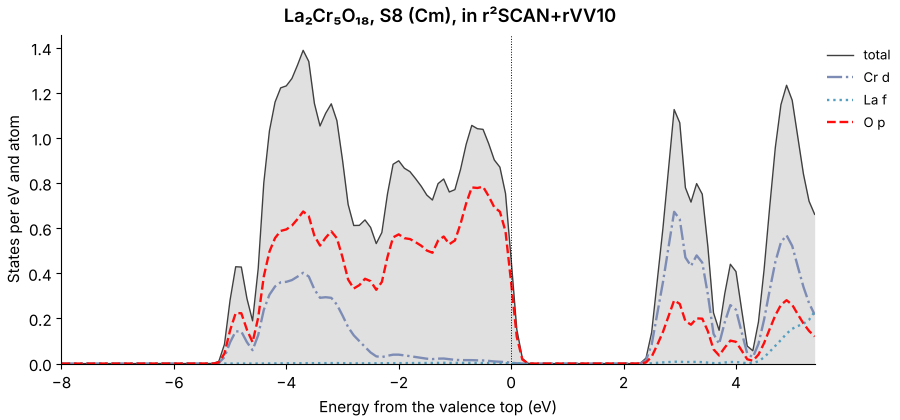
Density of states of S8, smeared by 0.1 eV. The gap on the k-mesh is 2.57 eV. The valence top has most weight on O p, and the conduction bottom on Cr d. No bands along a path were calculated for this cell of 50 atoms.
